# The electronic structure of KH2Pb2AuO4, state by state

The nominal charges in KH2Pb2AuO4 are K +1, H +1, Pb +2, Au +1 and O -2. A search with a learned interatomic potential found its low states, of which a few were chosen to stand for the rest. The states were relaxed in DFT (VASP 6.6.1, r²SCAN+rVV10, PAW, a cutoff of 600 eV, no spin-orbit coupling and no U), keeping their symmetry. They were picked by the potential's energies, as the lowest states of the close polymorphs and of some unlike ones, with samples of the orderings, so some low states are left out. The relaxations used a coarser k-mesh than the final energies and bands. A structure is given by its space group, its conventional cell in Å and degrees, and one atom of each site, with its Wyckoff position and fractional coordinates. Wave vectors and meshes refer to the primitive cell that was calculated, which isn't always the one printed. An atom's neighbours are those within 1.2 times the distance of its nearest, with each distance scaled by the two atoms' covalent radii, and any within the sum of those radii.

F1-1, one ordering of polymorph F1, has 40 atoms in the cell that was calculated.
Its relaxation, from the learned potential's structure, with the volume in Å³/atom, the pressure in GPa, the largest force in eV/Å and the energy in meV/atom above the last step's:
16.105 +1.17 0.391 +2.03
15.785 +1.71 0.388 +2.31
16.025 -0.03 0.040 0.00
Relaxed:
Pc; a 8.282, b 5.134, c 16.786, α 90.0, β 116.1, γ 90.0
K 2a 0.767 0.541 0.844
K 2a 0.735 0.041 0.656
H 2a 0.725 0.322 0.000
H 2a 0.667 0.535 0.613
H 2a 0.832 0.036 0.888
H 2a 0.762 0.176 0.496
Pb 2a 0.342 0.533 0.602
Pb 2a 0.076 0.524 0.720
Pb 2a 0.158 0.032 0.899
Pb 2a 0.423 0.024 0.780
Au 2a 0.422 0.538 0.933
Au 2a 0.078 0.045 0.567
O 2a 0.141 0.093 0.762
O 2a 0.151 0.590 0.864
O 2a 0.358 0.593 0.739
O 2a 0.349 0.090 0.636
O 2a 0.644 0.545 0.665
O 2a 0.809 0.000 0.996
O 2a 0.856 0.046 0.836
O 2a 0.690 0.498 0.505
K has 6 O at 2.67–3.07 Å; H has 1 O at 0.98 Å; Pb has 3 O at 2.24–2.34 Å; Au has 2 O at 2.02–2.04 Å.
By those neighbours, the K polyhedra share corners and edges with one another and form chains; no two H share an anion; the Pb polyhedra share corners with one another and form chains; no two Au share an anion. All the bonds between cations and anions together form sheets.

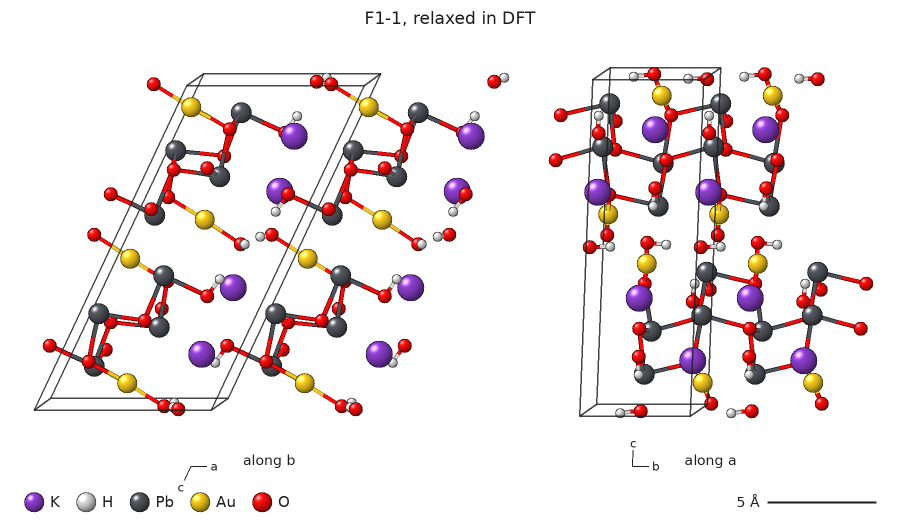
F1-1, relaxed in DFT, seen along b (left) and along a (right), with its conventional cell outlined. The bonds of K are left out.

Volume 16.02 Å³/atom. Energy +1.7 meV/atom above DFT's lowest, where the learned potential had 0.0 above its own lowest of these.
On the final k-mesh, 5×3×2, the largest force is 0.042 eV/Å.
The gap is 2.38 eV, and the smallest direct one 2.67 eV.
The valence top lies at k = (0.000, 0.333, 0.500) in the calculated cell's axes, and is, by the weights at the k-mesh's own edge, 53% O p, 22% Pb s, 13% Au d, 6% Pb p and 4% Au s. Its inverse masses along x, y and z are 0.61, 0.64 and 0.63 per electron mass.
The conduction bottom lies at k = (0.400, 0.000, 0.000) in the calculated cell's axes, and is, by the weights at the k-mesh's own edge, 42% Pb p, 20% O p, 11% Au p, 6% Au d and 6% O s. Its inverse masses along x, y and z are -0.65, -0.81 and -0.26 per electron mass.
The relaxation and the bands in r²SCAN+rVV10 took 7753 s on 16 CPU cores (Intel(R) Xeon(R) Processor).
In our DFT code, on that code's own k-mesh, r²SCAN without rVV10 gives a gap of 2.51 eV and the hybrid with 21.1% exact exchange 3.74 eV. That share is 1/ε∞, with ε∞ = 4.73 from r²SCAN's linear response for F3-1, since this one's own ε∞ wasn't calculated. Adding the shift gives 3.61 eV.
The density of states per eV and atom, smeared by 0.1 eV, against the energy in eV from the valence top. An orbital's share counts only what lies in the atoms' spheres. Energies with no states are left out. Columns: total, H s, O p, K d, Au d, Pb s, Pb p.
-8.0: 0.43 0.02 0.10 0.00 0.01 0.16 0.00
-7.8: 0.51 0.04 0.14 0.00 0.02 0.16 0.00
-7.6: 0.44 0.01 0.10 0.00 0.01 0.18 0.00
-7.4: 0.40 0.02 0.10 0.00 0.02 0.14 0.00
-7.2: 0.32 0.02 0.09 0.00 0.01 0.10 0.00
-7.0: 0.17 0.01 0.04 0.00 0.01 0.06 0.00
-6.8: 0.30 0.02 0.10 0.00 0.03 0.06 0.00
-6.6: 0.15 0.01 0.05 0.00 0.02 0.03 0.00
-6.4: 0.20 0.02 0.09 0.00 0.03 0.02 0.00
-6.2: 0.06 0.01 0.02 0.00 0.01 0.01 0.00
-6.0: 0.38 0.05 0.18 0.00 0.02 0.01 0.00
-5.8: 0.50 0.06 0.23 0.00 0.03 0.03 0.01
-5.6: 0.13 0.01 0.05 0.00 0.01 0.01 0.00
-5.4: 0.23 0.00 0.10 0.00 0.06 0.00 0.00
-5.2: 0.22 0.00 0.09 0.00 0.06 0.00 0.00
-5.0: 0.17 0.00 0.07 0.00 0.05 0.00 0.00
-4.8: 0.29 0.01 0.12 0.00 0.08 0.00 0.01
-4.6: 0.21 0.00 0.07 0.00 0.06 0.00 0.01
-4.4: 0.38 0.00 0.12 0.00 0.12 0.00 0.02
-4.2: 0.57 0.01 0.18 0.00 0.19 0.01 0.03
-4.0: 0.39 0.01 0.14 0.00 0.11 0.01 0.02
-3.8: 0.29 0.00 0.10 0.00 0.07 0.00 0.02
-3.6: 0.61 0.00 0.22 0.00 0.15 0.01 0.03
-3.4: 0.68 0.00 0.25 0.00 0.17 0.01 0.04
-3.2: 0.74 0.00 0.29 0.00 0.20 0.00 0.03
-3.0: 1.03 0.00 0.30 0.00 0.45 0.00 0.03
-2.8: 1.05 0.00 0.28 0.00 0.52 0.00 0.02
-2.6: 0.98 0.00 0.36 0.00 0.34 0.01 0.03
-2.4: 0.83 0.00 0.39 0.00 0.18 0.01 0.02
-2.2: 1.00 0.00 0.55 0.01 0.13 0.01 0.02
-2.0: 0.81 0.00 0.42 0.00 0.12 0.01 0.02
-1.8: 0.49 0.00 0.22 0.00 0.10 0.02 0.02
-1.6: 0.53 0.00 0.23 0.00 0.12 0.02 0.02
-1.4: 0.63 0.00 0.28 0.00 0.16 0.02 0.02
-1.2: 0.67 0.00 0.31 0.00 0.16 0.03 0.02
-1.0: 0.54 0.00 0.24 0.00 0.14 0.03 0.02
-0.8: 0.64 0.00 0.27 0.00 0.16 0.05 0.03
-0.6: 0.44 0.00 0.18 0.00 0.08 0.05 0.03
-0.4: 0.31 0.00 0.12 0.00 0.05 0.04 0.02
-0.2: 0.18 0.00 0.07 0.00 0.03 0.03 0.01
0.0: 0.05 0.00 0.02 0.00 0.01 0.01 0.00
2.2: 0.01 0.00 0.00 0.00 0.00 0.00 0.00
2.4: 0.09 0.00 0.01 0.00 0.00 0.00 0.02
2.6: 0.19 0.00 0.02 0.00 0.01 0.01 0.03
2.8: 0.24 0.00 0.03 0.00 0.01 0.01 0.04
3.0: 0.20 0.00 0.03 0.00 0.02 0.01 0.03
3.2: 0.27 0.00 0.03 0.00 0.02 0.01 0.05
3.4: 0.30 0.00 0.04 0.00 0.03 0.01 0.05
3.6: 0.33 0.00 0.05 0.00 0.03 0.01 0.05
3.8: 0.36 0.00 0.06 0.00 0.03 0.01 0.06
4.0: 0.32 0.00 0.05 0.00 0.02 0.01 0.06
4.2: 0.24 0.00 0.03 0.00 0.01 0.01 0.04
4.4: 0.22 0.00 0.03 0.00 0.01 0.01 0.04
4.6: 0.16 0.00 0.02 0.00 0.01 0.01 0.03
4.8: 0.23 0.00 0.04 0.00 0.01 0.01 0.04
5.0: 0.38 0.00 0.06 0.01 0.01 0.02 0.06
5.2: 0.35 0.00 0.06 0.01 0.01 0.01 0.06
5.4: 0.30 0.00 0.05 0.01 0.01 0.01 0.06
5.6: 0.37 0.00 0.06 0.01 0.01 0.02 0.08
5.8: 0.33 0.00 0.05 0.01 0.01 0.02 0.07
6.0: 0.34 0.00 0.05 0.01 0.01 0.01 0.08
6.2: 0.31 0.00 0.05 0.01 0.01 0.01 0.06
6.4: 0.37 0.00 0.05 0.01 0.01 0.01 0.08
6.6: 0.36 0.00 0.05 0.02 0.01 0.01 0.07
6.8: 0.29 0.00 0.04 0.02 0.01 0.01 0.06
7.0: 0.32 0.00 0.04 0.03 0.01 0.01 0.05
7.2: 0.35 0.00 0.04 0.03 0.01 0.01 0.05
7.4: 0.38 0.00 0.04 0.04 0.01 0.01 0.06
7.6: 0.39 0.00 0.05 0.05 0.01 0.01 0.06
7.8: 0.36 0.00 0.04 0.05 0.01 0.00 0.06
8.0: 0.29 0.00 0.03 0.05 0.00 0.00 0.04
8.2: 0.42 0.00 0.03 0.08 0.00 0.01 0.05
8.4: 0.47 0.00 0.03 0.10 0.00 0.01 0.04
8.6: 0.42 0.00 0.03 0.10 0.00 0.00 0.04
8.8: 0.34 0.00 0.02 0.08 0.00 0.00 0.03

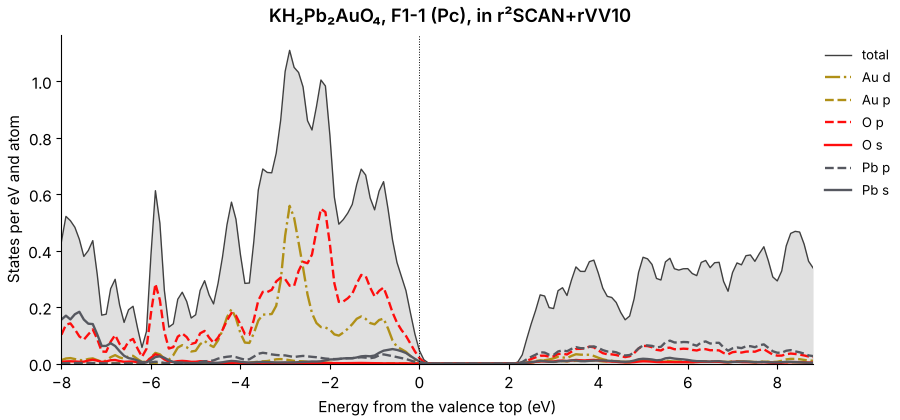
Density of states of F1-1, smeared by 0.1 eV. The gap on the k-mesh is 2.38 eV. The valence top has most weight on O p, and the conduction bottom on Pb p. No bands along a path were calculated for this cell of 40 atoms.

F1-SQS, a special quasirandom structure of polymorph F1, has 40 atoms in the cell that was calculated.
Relaxed:
P1; a 5.469, b 8.116, c 15.789, α 81.9, β 87.1, γ 75.1
K 0.451 0.613 0.390
K 0.057 0.875 0.569
K 0.927 0.505 0.644
K 0.365 0.168 0.882
H 0.334 0.268 0.031
H 0.989 0.733 0.424
H 0.802 0.663 0.489
H 0.280 0.128 0.138
H 0.541 0.857 0.497
H 0.916 0.437 0.847
H 0.777 0.253 0.012
H 0.458 0.534 0.582
Pb 0.036 0.309 0.396
Pb 0.893 0.733 0.237
Pb 0.378 0.821 0.085
Pb 0.564 0.379 0.207
Pb 0.023 0.712 0.889
Pb 0.909 0.125 0.749
Pb 0.439 0.192 0.586
Pb 0.519 0.787 0.741
Au 0.977 0.493 0.072
Au 0.206 0.986 0.289
Au 0.692 0.093 0.374
Au 0.575 0.541 0.939
O 0.316 0.649 0.204
O 0.796 0.729 0.101
O 0.845 0.466 0.282
O 0.413 0.311 0.343
O 0.028 0.916 0.399
O 0.616 0.288 0.983
O 0.385 0.028 0.175
O 0.967 0.617 0.453
O 0.548 0.065 0.718
O 0.044 0.179 0.620
O 0.098 0.849 0.755
O 0.570 0.786 0.883
O 0.048 0.486 0.818
O 0.576 0.750 0.535
O 0.419 0.450 0.627
O 0.162 0.255 0.047
K has 5 to 7 O at 2.59–3.15 Å; H has 1 O at 0.97–1.05 Å; Pb has 2 or 3 O at 2.16–2.40 Å; Au has 2 O at 2.02–2.05 Å.
By those neighbours, the K polyhedra share corners, edges and faces with one another and form sheets; the H polyhedra share corners with one another and form isolated groups; the Pb polyhedra share corners with one another and form chains; the Au polyhedra share corners with one another and form isolated groups. All the bonds between cations and anions together form a three-dimensional network.
Volume 16.76 Å³/atom. Energy +65.2 meV/atom above DFT's lowest, where the learned potential had +66.4 above its own lowest of these.
On the final k-mesh, 5×3×2, the largest force is 0.041 eV/Å.
The gap is 2.57 eV, and the smallest direct one 2.64 eV.
The valence top lies at k = (-0.200, 0.333, 0.000) in the calculated cell's axes, and is, by the weights at the k-mesh's own edge, 46% O p, 27% Au d, 14% Pb s, 6% Pb p and 5% Au s. Its inverse masses along x, y and z are 0.41, 0.51 and 0.28 per electron mass.
The conduction bottom lies at k = (0.400, 0.000, 0.000) in the calculated cell's axes, and is, by the weights at the k-mesh's own edge, 34% Pb p, 23% O p, 16% Au d, 8% Au p and 7% O s. Its inverse masses along x, y and z are 0.78, 0.81 and 0.64 per electron mass.
The relaxation and the bands in r²SCAN+rVV10 took 18991 s on 16 CPU cores (Intel(R) Xeon(R) Processor).
In our DFT code, on that code's own k-mesh, r²SCAN without rVV10 gives a gap of 2.67 eV and the hybrid with 21.1% exact exchange 3.98 eV. That share is 1/ε∞, with ε∞ = 4.73 from r²SCAN's linear response for F3-1, since this one's own ε∞ wasn't calculated. Adding the shift gives 3.88 eV.

F2-1, one ordering of polymorph F2, has 20 atoms in the cell that was calculated.
Its relaxation, from the learned potential's structure, with the volume in Å³/atom, the pressure in GPa, the largest force in eV/Å and the energy in meV/atom above the last step's:
16.071 +1.16 0.400 +2.12
15.752 +1.76 0.411 +2.53
16.004 +0.03 0.036 +0.06
16.013 -0.06 0.014 0.00
Relaxed:
P21; a 8.254, b 5.139, c 8.407, α 90.0, β 116.1, γ 90.0
K 2a 0.515 0.470 0.186
H 2a 0.475 0.238 0.498
H 2a 0.419 0.462 0.725
Pb 2a 0.091 0.466 0.702
Pb 2a 0.826 0.457 0.940
Au 2a 0.176 0.464 0.365
O 2a 0.890 0.026 0.024
O 2a 0.905 0.524 0.229
O 2a 0.395 0.473 0.829
O 2a 0.556 0.920 0.490
K has 6 O at 2.68–3.09 Å; H has 1 O at 0.98 Å; Pb has 3 O at 2.24–2.34 Å; Au has 2 O at 2.02–2.04 Å.
By those neighbours, the K polyhedra share corners and edges with one another and form chains; no two H share an anion; the Pb polyhedra share corners with one another and form chains; no two Au share an anion. All the bonds between cations and anions together form sheets.

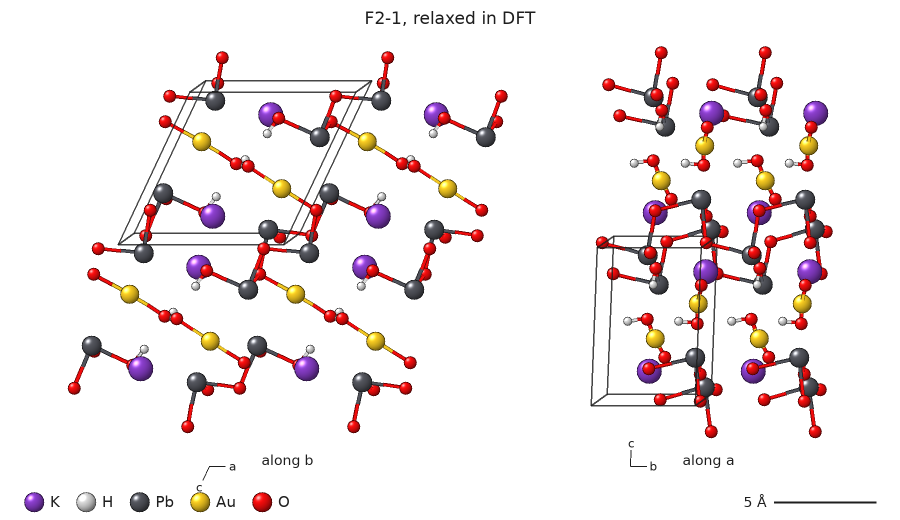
F2-1, relaxed in DFT, seen along b (left) and along a (right), with its conventional cell outlined. The bonds of K are left out.

Volume 16.01 Å³/atom. Energy +1.8 meV/atom above DFT's lowest, where the learned potential had +0.1 above its own lowest of these.
On the final k-mesh, 5×3×3, the largest force is 0.015 eV/Å.
The gap is 2.28 eV, and the smallest direct one 2.70 eV.
The valence top lies at A, and is, by the weights at the k-mesh's own edge, 52% O p, 22% Pb s, 14% Au d, 6% Pb p and 4% Au s. Its inverse masses along x, y and z are 0.87, 0.66 and 0.85 per electron mass.
The conduction bottom lies at Z, and is, by the weights at the k-mesh's own edge, 45% Pb p, 19% O p, 11% Au p, 8% Au d and 6% O s, 2-fold degenerate or nearly so. Its inverse masses along x, y and z, as a mean over those bands, are 2.12, 1.03 and 2.28 per electron mass.
The relaxation and the bands in r²SCAN+rVV10 took 1471 s on 16 CPU cores (AMD EPYC).
In our DFT code, on that code's own k-mesh, r²SCAN without rVV10 gives a gap of 2.41 eV and the hybrid with 21.1% exact exchange 3.61 eV. That share is 1/ε∞, with ε∞ = 4.73 from r²SCAN's linear response for F3-1, since this one's own ε∞ wasn't calculated. Adding the shift gives 3.48 eV.
The bands nearest the valence top, in eV from it:
Γ: -1.73 -1.46 -1.37 -1.35 -0.76 -0.75 -0.49 -0.31 3.22 3.26 3.63 3.79 4.36 4.53 4.80 5.24
Z: -1.40 -1.40 -1.13 -1.13 -0.89 -0.89 -0.38 -0.38 2.32 2.32 3.54 3.54 3.70 3.70 4.98 4.98
D: -1.65 -1.65 -1.13 -1.13 -0.93 -0.93 -0.77 -0.77 2.51 2.51 3.38 3.38 3.96 3.96 5.00 5.00
B: -1.78 -1.61 -1.54 -1.20 -1.15 -0.83 -0.63 -0.34 2.98 3.67 3.77 3.81 4.59 4.96 4.96 5.13
A: -1.80 -1.60 -1.44 -1.39 -1.09 -0.86 -0.73 0.04 3.18 3.64 3.77 4.04 4.23 4.78 4.78 5.15
E: -1.69 -1.69 -1.23 -1.23 -0.84 -0.84 -0.78 -0.78 2.87 2.87 3.46 3.46 3.83 3.83 4.80 4.80
C_2: -1.30 -1.30 -1.05 -1.05 -0.98 -0.98 -0.49 -0.48 2.44 2.44 3.33 3.33 3.64 3.64 5.33 5.33
Y_2: -1.78 -1.51 -1.37 -1.11 -0.87 -0.86 -0.46 -0.29 2.96 3.29 3.69 3.94 4.43 4.62 4.68 5.18
0.5 of the way from Γ to Z: -1.62 -1.47 -1.27 -1.19 -0.80 -0.72 -0.60 -0.31 2.77 2.93 3.35 3.42 4.00 4.34 4.73 4.94
0.5 of the way from Z to D: -1.47 -1.47 -1.16 -1.16 -0.91 -0.91 -0.60 -0.60 2.54 2.54 3.19 3.19 3.97 3.97 5.13 5.13
0.5 of the way from D to B: -1.75 -1.54 -1.36 -1.19 -1.00 -0.85 -0.71 -0.57 2.47 2.85 3.61 3.66 4.17 4.73 5.10 5.37
0.5 of the way from B to Γ: -1.76 -1.57 -1.44 -1.28 -1.06 -0.77 -0.57 -0.25 3.12 3.37 3.70 3.87 4.53 4.68 5.03 5.08
0.5 of the way from Γ to A: -1.65 -1.44 -1.42 -1.35 -1.08 -0.77 -0.66 -0.05 3.14 3.54 3.60 3.92 4.36 4.64 4.90 4.99
0.5 of the way from A to E: -1.72 -1.64 -1.42 -1.30 -1.00 -0.83 -0.76 -0.26 2.47 3.41 3.53 4.09 4.19 4.20 4.90 4.92
0.5 of the way from E to Z: -1.50 -1.50 -1.19 -1.19 -0.88 -0.88 -0.61 -0.61 2.67 2.67 3.28 3.28 3.90 3.90 5.03 5.03
0.5 of the way from Z to C_2: -1.36 -1.36 -1.11 -1.11 -0.90 -0.90 -0.44 -0.44 2.37 2.37 3.45 3.45 3.66 3.66 5.20 5.20
0.5 of the way from C_2 to Y_2: -1.62 -1.33 -1.27 -1.08 -0.93 -0.80 -0.53 -0.39 2.74 3.04 3.22 3.31 3.92 4.58 4.69 5.44
0.5 of the way from Y_2 to Γ: -1.61 -1.42 -1.39 -1.28 -0.88 -0.73 -0.49 -0.30 3.03 3.29 3.74 4.00 4.29 4.42 4.78 5.21
The density of states per eV and atom, smeared by 0.1 eV, against the energy in eV from the valence top. An orbital's share counts only what lies in the atoms' spheres. Energies with no states are left out. Columns: total, H s, O p, K d, Au d, Pb s, Pb p.
-8.0: 0.56 0.04 0.15 0.00 0.02 0.18 0.00
-7.8: 0.38 0.01 0.08 0.00 0.01 0.16 0.00
-7.6: 0.42 0.01 0.09 0.00 0.01 0.17 0.00
-7.4: 0.43 0.02 0.11 0.00 0.02 0.15 0.00
-7.2: 0.20 0.01 0.05 0.00 0.01 0.08 0.00
-7.0: 0.25 0.02 0.07 0.00 0.02 0.07 0.00
-6.8: 0.23 0.02 0.07 0.00 0.02 0.05 0.00
-6.6: 0.14 0.01 0.05 0.00 0.02 0.02 0.00
-6.4: 0.17 0.02 0.07 0.00 0.02 0.01 0.00
-6.2: 0.06 0.01 0.03 0.00 0.01 0.00 0.00
-6.0: 0.52 0.07 0.24 0.00 0.04 0.02 0.01
-5.8: 0.38 0.05 0.17 0.00 0.03 0.02 0.00
-5.6: 0.10 0.01 0.04 0.00 0.01 0.01 0.00
-5.4: 0.22 0.00 0.09 0.00 0.05 0.00 0.00
-5.2: 0.24 0.00 0.10 0.00 0.06 0.00 0.00
-5.0: 0.19 0.01 0.08 0.00 0.05 0.00 0.00
-4.8: 0.29 0.01 0.11 0.00 0.08 0.00 0.01
-4.6: 0.26 0.00 0.09 0.00 0.07 0.00 0.01
-4.4: 0.44 0.00 0.14 0.00 0.14 0.01 0.02
-4.2: 0.59 0.01 0.19 0.00 0.19 0.01 0.03
-4.0: 0.25 0.00 0.09 0.00 0.07 0.00 0.01
-3.8: 0.36 0.00 0.13 0.00 0.08 0.00 0.02
-3.6: 0.69 0.00 0.25 0.00 0.16 0.01 0.04
-3.4: 0.65 0.00 0.25 0.00 0.16 0.01 0.03
-3.2: 0.78 0.00 0.30 0.00 0.23 0.00 0.03
-3.0: 1.08 0.00 0.30 0.00 0.49 0.00 0.03
-2.8: 1.04 0.00 0.28 0.00 0.50 0.00 0.02
-2.6: 1.00 0.00 0.39 0.00 0.32 0.01 0.03
-2.4: 0.84 0.00 0.42 0.00 0.15 0.01 0.02
-2.2: 1.10 0.00 0.60 0.01 0.15 0.01 0.02
-2.0: 0.59 0.00 0.29 0.00 0.11 0.01 0.01
-1.8: 0.50 0.00 0.21 0.00 0.11 0.02 0.02
-1.6: 0.61 0.00 0.27 0.00 0.14 0.02 0.02
-1.4: 0.64 0.00 0.29 0.00 0.15 0.03 0.02
-1.2: 0.55 0.00 0.25 0.00 0.13 0.03 0.02
-1.0: 0.52 0.00 0.22 0.00 0.13 0.03 0.02
-0.8: 0.73 0.00 0.31 0.00 0.18 0.05 0.04
-0.6: 0.39 0.00 0.16 0.00 0.07 0.05 0.02
-0.4: 0.27 0.00 0.10 0.00 0.05 0.04 0.02
-0.2: 0.13 0.00 0.05 0.00 0.02 0.02 0.01
0.0: 0.03 0.00 0.01 0.00 0.00 0.01 0.00
2.2: 0.01 0.00 0.00 0.00 0.00 0.00 0.00
2.4: 0.12 0.00 0.01 0.00 0.00 0.00 0.02
2.6: 0.24 0.00 0.03 0.00 0.01 0.01 0.04
2.8: 0.20 0.00 0.03 0.00 0.01 0.01 0.03
3.0: 0.20 0.00 0.03 0.00 0.02 0.01 0.03
3.2: 0.30 0.00 0.04 0.00 0.03 0.01 0.06
3.4: 0.30 0.00 0.04 0.00 0.02 0.01 0.06
3.6: 0.37 0.00 0.06 0.00 0.03 0.01 0.06
3.8: 0.32 0.00 0.05 0.00 0.03 0.01 0.05
4.0: 0.36 0.00 0.05 0.00 0.03 0.02 0.06
4.2: 0.18 0.00 0.02 0.00 0.01 0.01 0.03
4.4: 0.18 0.00 0.02 0.00 0.01 0.00 0.03
4.6: 0.20 0.00 0.03 0.00 0.01 0.01 0.04
4.8: 0.29 0.00 0.05 0.01 0.01 0.01 0.05
5.0: 0.39 0.00 0.06 0.01 0.01 0.02 0.07
5.2: 0.31 0.00 0.05 0.01 0.01 0.01 0.06
5.4: 0.33 0.00 0.05 0.01 0.01 0.01 0.07
5.6: 0.29 0.00 0.05 0.01 0.01 0.02 0.06
5.8: 0.24 0.00 0.04 0.01 0.01 0.01 0.05
6.0: 0.36 0.00 0.05 0.01 0.01 0.01 0.08
6.2: 0.36 0.00 0.05 0.01 0.01 0.01 0.08
6.4: 0.32 0.00 0.05 0.01 0.01 0.01 0.06
6.6: 0.36 0.00 0.05 0.02 0.01 0.01 0.07
6.8: 0.37 0.00 0.05 0.02 0.01 0.01 0.08
7.0: 0.44 0.00 0.06 0.03 0.01 0.01 0.09
7.2: 0.48 0.00 0.06 0.04 0.01 0.01 0.09
7.4: 0.38 0.00 0.05 0.05 0.01 0.01 0.05
7.6: 0.31 0.00 0.04 0.04 0.00 0.00 0.04
7.8: 0.24 0.00 0.02 0.04 0.00 0.00 0.03
8.0: 0.29 0.00 0.02 0.06 0.00 0.00 0.03
8.2: 0.47 0.00 0.03 0.09 0.01 0.01 0.04
8.4: 0.47 0.00 0.03 0.10 0.01 0.00 0.04
8.6: 0.36 0.00 0.03 0.08 0.00 0.00 0.03
8.8: 0.42 0.00 0.03 0.11 0.00 0.00 0.03
9.0: 0.49 0.00 0.03 0.15 0.00 0.00 0.04
9.2: 0.49 0.00 0.03 0.16 0.00 0.00 0.04

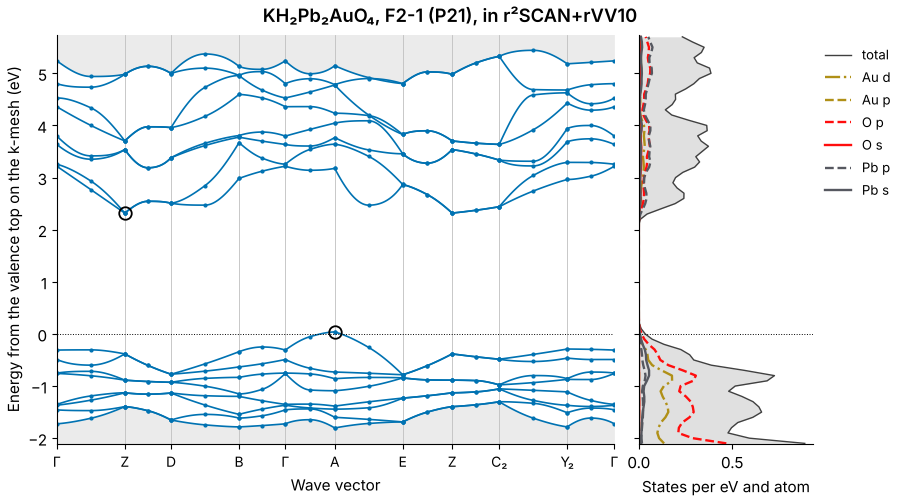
Bands and density of states of F2-1, in its cell of 20 atoms. The gap is 2.28 eV and indirect. The valence top lies at A with most weight on O p, and the conduction bottom at Z with most on Pb p. Dots are calculated levels and lines join them in order of energy; only 16 bands round the valence top were kept, and any others lie in the grey areas. Rings mark the band edges.

F3-1, one ordering of polymorph F3, has 40 atoms in the cell that was calculated.
Its relaxation, from the learned potential's structure, with the volume in Å³/atom, the pressure in GPa, the largest force in eV/Å and the energy in meV/atom above the last step's:
16.096 +1.16 0.433 +2.11
15.776 +1.65 0.434 +2.31
16.040 -0.14 0.281 +0.17
15.917 -0.06 0.244 +0.62
15.993 +0.03 0.141 +0.04
15.991 0.00 0.022 0.00
Relaxed:
P21; a 8.781, b 4.786, c 15.228, α 90.0, β 92.2, γ 90.0
K 2a 0.605 0.045 0.640
K 2a 0.080 0.042 0.091
H 2a 0.813 0.168 0.765
H 2a 0.505 0.147 0.481
H 2a 0.231 0.158 0.249
H 2a 0.990 0.031 0.865
Pb 2a 0.734 0.010 0.370
Pb 2a 0.136 0.027 0.461
Pb 2a 0.282 0.038 0.844
Pb 2a 0.645 0.036 0.977
Au 2a 0.035 0.004 0.683
Au 2a 0.477 0.026 0.185
O 2a 0.110 0.513 0.509
O 2a 0.216 0.015 0.604
O 2a 0.532 0.965 0.457
O 2a 0.717 0.476 0.751
O 2a 0.606 0.552 0.019
O 2a 0.677 0.053 0.123
O 2a 0.062 0.044 0.915
O 2a 0.138 0.482 0.233
K has 4 or 5 O at 2.67–3.05 Å; H has 1 O at 0.98–0.99 Å; Pb has 4 O at 2.21–2.58 Å; Au has 2 O at 2.01–2.04 Å.
By those neighbours, the K polyhedra share corners and edges with one another and form sheets; no two H share an anion; the Pb polyhedra share corners and edges with one another and form chains; no two Au share an anion. All the bonds between cations and anions together form a three-dimensional network.

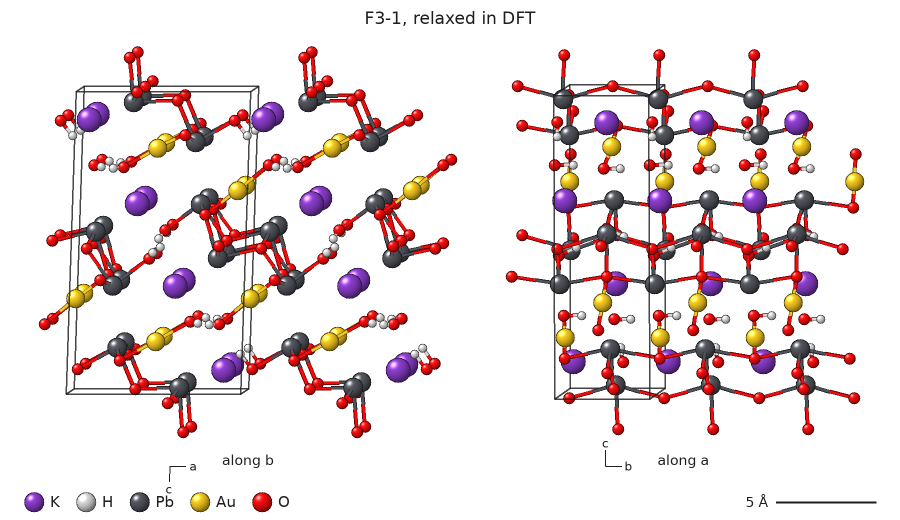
F3-1, relaxed in DFT, seen along b (left) and along a (right), with its conventional cell outlined. The bonds of K are left out.

Volume 15.99 Å³/atom. Energy 0.0 meV/atom above DFT's lowest, where the learned potential had +1.2 above its own lowest of these.
On the final k-mesh, 5×3×2, the largest force is 0.039 eV/Å.
The gap is 2.35 eV, and the smallest direct one 2.69 eV.
The valence top lies at k = (0.000, 0.333, 0.500) in the calculated cell's axes, and is, by the weights at the k-mesh's own edge, 57% O p, 21% Pb s, 11% Au d, 6% Pb p and 3% Au s. Its inverse masses along x, y and z are 0.65, 0.56 and 1.06 per electron mass.
The conduction bottom lies at k = (0.400, 0.000, 0.000) in the calculated cell's axes, and is, by the weights at the k-mesh's own edge, 36% Pb p, 21% O p, 14% Au p, 7% Au d and 5% O s. Its inverse masses along x, y and z are 0.30, 1.76 and 0.65 per electron mass.
The relaxation and the bands in r²SCAN+rVV10 took 6063 s on 16 CPU cores (Intel(R) Xeon(R) Processor).
In our DFT code, on that code's own k-mesh, r²SCAN without rVV10 gives a gap of 2.47 eV and the hybrid with 21.1% exact exchange 3.68 eV. That share is 1/ε∞, with ε∞ = 4.73 from r²SCAN's linear response for this state. Adding the shift gives 3.56 eV.
The bands nearest the valence top, in eV from it:
Γ: -1.16 -1.10 -0.92 -0.89 -0.65 -0.58 -0.31 -0.20 2.95 3.28 3.35 3.53 3.65 3.82 4.08 4.39
Z: -0.99 -0.99 -0.81 -0.81 -0.46 -0.46 -0.32 -0.32 2.32 2.32 2.48 2.48 3.49 3.49 3.63 3.63
D: -0.99 -0.99 -0.80 -0.80 -0.44 -0.44 -0.37 -0.37 2.40 2.40 2.55 2.55 3.31 3.31 3.42 3.42
B: -1.19 -1.11 -1.01 -0.98 -0.60 -0.51 -0.28 -0.21 3.09 3.15 3.31 3.41 3.72 3.84 4.28 4.36
A: -1.16 -1.09 -0.97 -0.90 -0.73 -0.61 -0.26 0.04 3.02 3.22 3.36 3.48 3.54 4.04 4.08 4.20
E: -0.98 -0.98 -0.75 -0.75 -0.47 -0.47 -0.36 -0.36 2.37 2.37 2.68 2.68 3.40 3.40 3.60 3.60
C_2: -0.96 -0.96 -0.74 -0.74 -0.45 -0.45 -0.39 -0.39 2.52 2.52 2.64 2.64 3.30 3.30 3.42 3.42
Y_2: -1.16 -1.08 -1.02 -0.91 -0.65 -0.60 -0.11 -0.11 3.14 3.15 3.42 3.51 3.54 3.61 4.37 4.38
0.2 of the way from Γ to Z: -1.17 -1.08 -0.90 -0.89 -0.66 -0.56 -0.34 -0.23 2.96 3.27 3.31 3.49 3.67 3.75 3.83 4.07
0.4 of the way from Γ to Z: -1.09 -1.01 -0.88 -0.81 -0.65 -0.47 -0.45 -0.33 2.91 2.95 3.03 3.32 3.49 3.61 3.81 3.90
0.6 of the way from Γ to Z: -0.99 -0.90 -0.88 -0.66 -0.55 -0.51 -0.44 -0.38 2.51 2.63 2.77 2.99 3.40 3.56 3.56 3.74
0.8 of the way from Γ to Z: -0.98 -0.91 -0.86 -0.73 -0.50 -0.47 -0.36 -0.34 2.35 2.42 2.57 2.60 3.44 3.46 3.54 3.66
0.2 of the way from Z to D: -0.99 -0.99 -0.81 -0.81 -0.46 -0.46 -0.33 -0.33 2.33 2.33 2.49 2.49 3.46 3.46 3.61 3.61
0.4 of the way from Z to D: -0.99 -0.99 -0.81 -0.81 -0.45 -0.45 -0.34 -0.34 2.35 2.35 2.51 2.51 3.41 3.41 3.55 3.55
0.6 of the way from Z to D: -0.99 -0.99 -0.81 -0.81 -0.45 -0.45 -0.35 -0.35 2.37 2.37 2.53 2.53 3.36 3.36 3.48 3.48
0.8 of the way from Z to D: -0.99 -0.99 -0.80 -0.80 -0.44 -0.44 -0.37 -0.37 2.39 2.39 2.55 2.55 3.32 3.32 3.43 3.43
0.2 of the way from D to B: -0.99 -0.96 -0.80 -0.73 -0.47 -0.47 -0.40 -0.37 2.43 2.48 2.61 2.66 3.22 3.29 3.52 3.61
0.4 of the way from D to B: -0.97 -0.94 -0.82 -0.77 -0.57 -0.53 -0.40 -0.35 2.66 2.69 2.75 2.84 3.39 3.51 3.58 3.65
0.6 of the way from D to B: -1.07 -1.02 -0.95 -0.93 -0.60 -0.49 -0.38 -0.31 2.96 3.03 3.10 3.12 3.47 3.60 3.72 3.73
0.8 of the way from D to B: -1.17 -1.10 -0.99 -0.97 -0.61 -0.51 -0.31 -0.24 3.09 3.16 3.29 3.37 3.70 3.74 3.99 4.01
0.2 of the way from B to Γ: -1.18 -1.10 -1.03 -0.95 -0.61 -0.52 -0.28 -0.21 3.06 3.19 3.30 3.42 3.70 3.86 4.22 4.39
0.4 of the way from B to Γ: -1.16 -1.09 -1.04 -0.93 -0.62 -0.53 -0.29 -0.20 3.01 3.25 3.29 3.46 3.66 3.89 4.14 4.41
0.6 of the way from B to Γ: -1.15 -1.10 -0.99 -0.91 -0.63 -0.55 -0.30 -0.20 2.98 3.27 3.32 3.50 3.63 3.88 4.09 4.40
0.8 of the way from B to Γ: -1.16 -1.10 -0.94 -0.89 -0.64 -0.57 -0.31 -0.20 2.96 3.27 3.34 3.52 3.64 3.84 4.08 4.39
0.2 of the way from Γ to A: -1.17 -1.10 -0.94 -0.88 -0.65 -0.60 -0.30 -0.18 2.99 3.21 3.37 3.52 3.69 3.82 4.07 4.38
0.4 of the way from Γ to A: -1.19 -1.10 -0.96 -0.86 -0.65 -0.63 -0.28 -0.11 3.08 3.12 3.35 3.50 3.69 3.88 4.03 4.34
0.6 of the way from Γ to A: -1.16 -1.11 -0.98 -0.87 -0.68 -0.63 -0.27 -0.04 3.06 3.20 3.33 3.48 3.61 3.96 4.06 4.28
0.8 of the way from Γ to A: -1.13 -1.11 -0.98 -0.89 -0.71 -0.62 -0.26 0.02 3.03 3.23 3.35 3.50 3.53 3.96 4.19 4.22
0.2 of the way from A to E: -1.12 -1.08 -0.96 -0.92 -0.69 -0.61 -0.30 0.01 2.98 3.17 3.28 3.52 3.57 3.82 4.09 4.16
0.4 of the way from A to E: -1.03 -0.97 -0.95 -0.90 -0.59 -0.56 -0.41 -0.11 2.83 2.88 3.15 3.45 3.57 3.60 3.75 4.03
0.6 of the way from A to E: -1.00 -0.90 -0.87 -0.77 -0.51 -0.47 -0.41 -0.28 2.57 2.63 3.00 3.08 3.27 3.41 3.56 3.95
0.8 of the way from A to E: -1.02 -0.89 -0.82 -0.69 -0.49 -0.45 -0.38 -0.35 2.35 2.61 2.68 2.78 3.27 3.31 3.51 3.79
0.2 of the way from E to Z: -0.98 -0.98 -0.75 -0.75 -0.47 -0.47 -0.35 -0.35 2.36 2.36 2.66 2.66 3.41 3.41 3.61 3.61
0.4 of the way from E to Z: -0.97 -0.97 -0.77 -0.77 -0.46 -0.46 -0.35 -0.35 2.35 2.35 2.61 2.61 3.42 3.42 3.62 3.62
0.6 of the way from E to Z: -0.98 -0.98 -0.78 -0.78 -0.46 -0.46 -0.34 -0.34 2.34 2.34 2.55 2.55 3.46 3.46 3.61 3.61
0.8 of the way from E to Z: -0.99 -0.99 -0.80 -0.80 -0.46 -0.46 -0.33 -0.33 2.33 2.33 2.50 2.50 3.48 3.48 3.62 3.62
0.2 of the way from Z to C_2: -0.99 -0.99 -0.80 -0.80 -0.46 -0.46 -0.33 -0.33 2.33 2.33 2.50 2.50 3.47 3.47 3.62 3.62
0.4 of the way from Z to C_2: -0.98 -0.98 -0.79 -0.79 -0.46 -0.46 -0.34 -0.34 2.37 2.37 2.54 2.54 3.42 3.42 3.58 3.58
0.6 of the way from Z to C_2: -0.98 -0.98 -0.76 -0.76 -0.46 -0.46 -0.36 -0.36 2.43 2.43 2.58 2.58 3.37 3.37 3.52 3.52
0.8 of the way from Z to C_2: -0.97 -0.97 -0.75 -0.75 -0.45 -0.45 -0.38 -0.38 2.49 2.49 2.62 2.62 3.32 3.32 3.45 3.45
0.2 of the way from C_2 to Y_2: -0.98 -0.89 -0.80 -0.71 -0.48 -0.46 -0.39 -0.35 2.53 2.56 2.73 2.80 3.17 3.18 3.58 3.61
0.4 of the way from C_2 to Y_2: -0.98 -0.91 -0.88 -0.79 -0.51 -0.51 -0.36 -0.29 2.69 2.70 2.93 2.96 3.33 3.34 3.76 3.78
0.6 of the way from C_2 to Y_2: -1.12 -1.05 -0.94 -0.89 -0.57 -0.57 -0.26 -0.23 2.91 2.92 3.30 3.32 3.49 3.50 3.80 3.83
0.8 of the way from C_2 to Y_2: -1.16 -1.08 -1.00 -0.91 -0.63 -0.60 -0.15 -0.15 3.09 3.10 3.45 3.52 3.57 3.61 3.95 3.97
0.2 of the way from Y_2 to Γ: -1.18 -1.09 -1.02 -0.90 -0.65 -0.60 -0.14 -0.12 3.12 3.14 3.41 3.54 3.56 3.65 4.24 4.37
0.4 of the way from Y_2 to Γ: -1.20 -1.10 -1.02 -0.88 -0.65 -0.59 -0.18 -0.14 3.09 3.12 3.41 3.56 3.62 3.75 4.04 4.38
0.6 of the way from Y_2 to Γ: -1.18 -1.09 -1.00 -0.87 -0.64 -0.58 -0.24 -0.17 3.02 3.15 3.44 3.55 3.68 3.82 3.95 4.40
0.8 of the way from Y_2 to Γ: -1.17 -1.09 -0.95 -0.88 -0.65 -0.58 -0.29 -0.19 2.97 3.21 3.42 3.53 3.67 3.81 4.04 4.40
The density of states per eV and atom, smeared by 0.1 eV, against the energy in eV from the valence top. An orbital's share counts only what lies in the atoms' spheres. Energies with no states are left out. Columns: total, O p, K d, Au d, Pb s, Pb p.
-8.0: 0.45 0.13 0.00 0.02 0.13 0.00
-7.8: 0.47 0.12 0.00 0.02 0.16 0.00
-7.6: 0.42 0.09 0.00 0.01 0.16 0.00
-7.4: 0.52 0.14 0.00 0.02 0.17 0.00
-7.2: 0.23 0.06 0.00 0.01 0.08 0.00
-7.0: 0.29 0.11 0.00 0.03 0.05 0.00
-6.8: 0.21 0.07 0.00 0.03 0.04 0.00
-6.6: 0.23 0.09 0.00 0.03 0.04 0.00
-6.4: 0.18 0.06 0.00 0.01 0.03 0.00
-6.2: 0.15 0.06 0.00 0.01 0.02 0.00
-6.0: 0.33 0.15 0.00 0.02 0.02 0.00
-5.8: 0.20 0.08 0.00 0.01 0.02 0.00
-5.6: 0.21 0.09 0.00 0.03 0.01 0.00
-5.4: 0.27 0.11 0.00 0.06 0.01 0.00
-5.2: 0.18 0.08 0.00 0.05 0.00 0.00
-5.0: 0.36 0.15 0.00 0.08 0.01 0.01
-4.8: 0.26 0.10 0.00 0.06 0.01 0.01
-4.6: 0.24 0.08 0.00 0.07 0.00 0.01
-4.4: 0.53 0.17 0.00 0.18 0.01 0.02
-4.2: 0.49 0.16 0.00 0.16 0.01 0.02
-4.0: 0.24 0.09 0.00 0.06 0.00 0.01
-3.8: 0.39 0.14 0.00 0.09 0.01 0.02
-3.6: 0.56 0.21 0.00 0.13 0.01 0.03
-3.4: 0.67 0.24 0.00 0.19 0.01 0.03
-3.2: 0.82 0.28 0.00 0.28 0.01 0.03
-3.0: 1.14 0.28 0.00 0.58 0.01 0.03
-2.8: 0.97 0.27 0.00 0.46 0.00 0.02
-2.6: 0.89 0.34 0.00 0.27 0.01 0.03
-2.4: 0.81 0.38 0.00 0.16 0.01 0.03
-2.2: 0.86 0.46 0.00 0.12 0.01 0.02
-2.0: 0.75 0.39 0.00 0.11 0.01 0.02
-1.8: 0.70 0.32 0.00 0.14 0.02 0.02
-1.6: 0.52 0.23 0.00 0.12 0.01 0.02
-1.4: 0.56 0.25 0.00 0.14 0.02 0.02
-1.2: 0.73 0.34 0.00 0.17 0.03 0.02
-1.0: 0.74 0.33 0.00 0.16 0.05 0.03
-0.8: 0.36 0.15 0.00 0.07 0.03 0.02
-0.6: 0.36 0.16 0.00 0.05 0.04 0.02
-0.4: 0.44 0.20 0.00 0.06 0.06 0.03
-0.2: 0.19 0.08 0.00 0.02 0.03 0.01
0.0: 0.04 0.02 0.00 0.00 0.01 0.00
2.2: 0.02 0.00 0.00 0.00 0.00 0.00
2.4: 0.12 0.01 0.00 0.00 0.00 0.02
2.6: 0.19 0.02 0.00 0.00 0.01 0.03
2.8: 0.17 0.02 0.00 0.01 0.01 0.02
3.0: 0.20 0.03 0.00 0.02 0.01 0.03
3.2: 0.25 0.03 0.00 0.02 0.01 0.04
3.4: 0.33 0.04 0.00 0.03 0.01 0.05
3.6: 0.38 0.06 0.00 0.03 0.01 0.06
3.8: 0.29 0.04 0.00 0.02 0.01 0.05
4.0: 0.30 0.05 0.00 0.02 0.01 0.05
4.2: 0.34 0.05 0.00 0.02 0.02 0.05
4.4: 0.21 0.03 0.00 0.01 0.01 0.04
4.6: 0.19 0.03 0.00 0.01 0.01 0.03
4.8: 0.29 0.05 0.01 0.01 0.01 0.04
5.0: 0.29 0.05 0.01 0.01 0.01 0.05
5.2: 0.34 0.05 0.01 0.01 0.02 0.06
5.4: 0.37 0.05 0.01 0.01 0.02 0.07
5.6: 0.34 0.05 0.02 0.01 0.02 0.07
5.8: 0.29 0.04 0.01 0.01 0.01 0.07
6.0: 0.24 0.04 0.01 0.00 0.01 0.06
6.2: 0.32 0.04 0.02 0.01 0.01 0.07
6.4: 0.34 0.05 0.02 0.01 0.01 0.07
6.6: 0.38 0.05 0.02 0.01 0.01 0.07
6.8: 0.37 0.04 0.03 0.01 0.01 0.07
7.0: 0.37 0.05 0.03 0.01 0.01 0.07
7.2: 0.37 0.04 0.03 0.01 0.01 0.07
7.4: 0.34 0.04 0.04 0.01 0.01 0.06
7.6: 0.33 0.04 0.04 0.01 0.01 0.05
7.8: 0.37 0.04 0.07 0.01 0.00 0.05
8.0: 0.49 0.04 0.12 0.01 0.01 0.05
8.2: 0.50 0.04 0.13 0.00 0.00 0.05
8.4: 0.48 0.04 0.13 0.00 0.00 0.05
8.6: 0.53 0.04 0.16 0.00 0.00 0.05
8.8: 0.55 0.04 0.18 0.00 0.00 0.05
9.0: 0.54 0.04 0.20 0.00 0.00 0.05
9.2: 0.61 0.04 0.22 0.00 0.00 0.05
9.4: 0.54 0.04 0.19 0.00 0.00 0.05
9.6: 0.50 0.03 0.16 0.00 0.00 0.04
9.8: 0.53 0.04 0.17 0.00 0.00 0.05
10.0: 0.48 0.03 0.14 0.00 0.00 0.05
10.2: 0.47 0.03 0.14 0.00 0.00 0.05
10.4: 0.50 0.03 0.15 0.00 0.00 0.06
10.6: 0.41 0.03 0.10 0.00 0.00 0.04
10.8: 0.37 0.03 0.07 0.00 0.00 0.03
11.0: 0.40 0.03 0.08 0.00 0.00 0.04
11.2: 0.33 0.02 0.06 0.00 0.00 0.03
11.4: 0.39 0.03 0.05 0.00 0.00 0.03
11.6: 0.43 0.03 0.06 0.00 0.00 0.03
11.8: 0.43 0.03 0.06 0.00 0.00 0.03
12.0: 0.42 0.03 0.05 0.00 0.00 0.02
12.2: 0.47 0.04 0.05 0.01 0.00 0.03
12.4: 0.50 0.04 0.05 0.01 0.00 0.03
12.6: 0.42 0.04 0.05 0.00 0.00 0.02
12.8: 0.46 0.04 0.05 0.00 0.00 0.02
13.0: 0.41 0.04 0.05 0.00 0.00 0.02

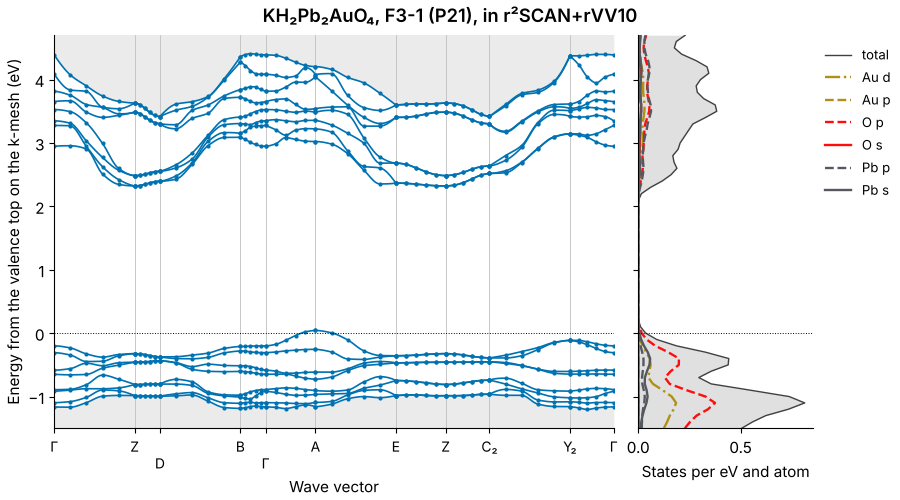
Bands and density of states of F3-1, in its cell of 40 atoms. The gap is 2.35 eV on the k-mesh, which misses an edge, and 2.28 eV along this path. On the mesh the valence top has most weight on O p, and the conduction bottom on Pb p. Dots are calculated levels and lines join them in order of energy; only 16 bands round the valence top were kept, and any others lie in the grey areas.

S127, an ordered state, has 20 atoms in the cell that was calculated.
Relaxed:
P1; a 5.215, b 5.598, c 11.327, α 90.0, β 95.6, γ 90.0
K 0.828 0.154 0.922
K 0.162 0.653 0.078
H 0.709 0.933 0.130
H 0.281 0.159 0.081
H 0.709 0.662 0.920
H 0.284 0.433 0.870
Pb 0.212 0.129 0.325
Pb 0.705 0.644 0.305
Pb 0.284 0.144 0.695
Pb 0.778 0.630 0.675
Au 0.240 0.628 0.491
Au 0.749 0.128 0.509
O 0.133 0.158 0.127
O 0.661 0.769 0.113
O 0.856 0.658 0.874
O 0.329 0.268 0.887
O 0.847 0.227 0.681
O 0.340 0.533 0.663
O 0.142 0.727 0.319
O 0.650 0.033 0.338
K has 6 O at 2.67–2.89 Å; H has 1 O at 0.97 Å; Pb has 3 O at 2.24–2.34 Å; Au has 2 O at 2.03–2.04 Å.
By those neighbours, the K polyhedra share corners and edges with one another and form sheets; no two H share an anion; the Pb polyhedra share corners with one another and form chains; no two Au share an anion. All the bonds between cations and anions together form a three-dimensional network.
Volume 16.46 Å³/atom. Energy +12.4 meV/atom above DFT's lowest, where the learned potential had +9.8 above its own lowest of these.
On the final k-mesh, 5×4×2, the largest force is 0.014 eV/Å.
The gap is 2.50 eV, and the smallest direct one 2.58 eV.
The valence top lies at V_2, and is, by the weights at the k-mesh's own edge, 56% O p, 18% Au d, 13% Pb s, 8% Pb p and 3% Au s, 2-fold degenerate or nearly so. Its inverse masses along x, y and z, as a mean over those bands, are 0.40, 0.44 and 0.16 per electron mass.
The conduction bottom lies at T_2, and is, by the weights at the k-mesh's own edge, 32% Pb p, 26% O p, 14% Pb s, 13% Au p and 5% O s, 2-fold degenerate or nearly so. Its inverse masses along x, y and z, as a mean over those bands, are 1.79, 0.38 and 0.58 per electron mass.
The relaxation and the bands in r²SCAN+rVV10 took 4909 s on 16 CPU cores (Intel(R) Xeon(R) Processor @ 2.80GHz).
In our DFT code, on that code's own k-mesh, r²SCAN without rVV10 gives a gap of 2.81 eV and the hybrid with 21.1% exact exchange 4.08 eV. That share is 1/ε∞, with ε∞ = 4.73 from r²SCAN's linear response for F3-1, since this one's own ε∞ wasn't calculated. Adding the shift gives 3.78 eV.

S14, an ordered state, has 40 atoms in the cell that was calculated.
Its relaxation, from the learned potential's structure, with the volume in Å³/atom, the pressure in GPa, the largest force in eV/Å and the energy in meV/atom above the last step's:
16.029 -0.06 0.033 +0.02
15.711 +0.53 0.059 +0.62
16.022 -0.06 0.071 +0.03
16.030 -0.07 0.013 0.00
Relaxed:
P1; a 5.227, b 8.202, c 14.959, α 90.4, β 90.6, γ 90.7
K 0.278 0.576 0.906
K 0.662 0.884 0.595
K 0.153 0.013 0.407
K 0.783 0.448 0.091
H 0.171 0.910 0.639
H 0.541 0.725 0.756
H 0.038 0.762 0.752
H 0.769 0.560 0.860
H 0.255 0.466 0.136
H 0.998 0.319 0.264
H 0.671 0.991 0.369
H 0.131 0.554 0.333
Pb 0.759 0.867 0.972
Pb 0.190 0.593 0.521
Pb 0.171 0.229 0.650
Pb 0.764 0.237 0.856
Pb 0.678 0.290 0.474
Pb 0.262 0.159 0.037
Pb 0.277 0.776 0.149
Pb 0.663 0.669 0.342
Au 0.266 0.005 0.821
Au 0.660 0.468 0.685
Au 0.457 0.280 0.268
Au 0.808 0.988 0.198
O 0.157 0.981 0.587
O 0.713 0.681 0.753
O 0.217 0.798 0.748
O 0.783 0.492 0.914
O 0.109 0.328 0.508
O 0.837 0.137 0.995
O 0.333 0.215 0.891
O 0.606 0.251 0.623
O 0.290 0.529 0.082
O 0.786 0.164 0.291
O 0.128 0.404 0.249
O 0.646 0.908 0.415
O 0.340 0.890 0.016
O 0.109 0.651 0.373
O 0.604 0.561 0.477
O 0.842 0.795 0.113
K has 6 O at 2.67–3.19 Å; H has 1 O at 0.98–1.00 Å; Pb has 3 O at 2.22–2.38 Å; Au has 2 O at 2.00–2.04 Å.
By those neighbours, the K polyhedra share corners and edges with one another and form chains; no two H share an anion; the Pb polyhedra share corners with one another and form chains; the Au polyhedra share corners with one another and form isolated groups. All the bonds between cations and anions together form sheets.

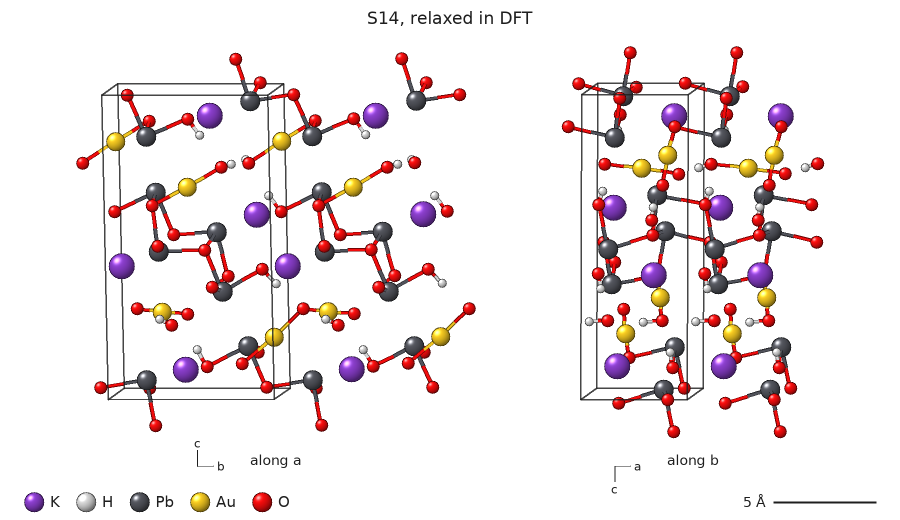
S14, relaxed in DFT, seen along a (left) and along b (right), with its conventional cell outlined. The bonds of K are left out.

Volume 16.03 Å³/atom. Energy +2.0 meV/atom above DFT's lowest, where the learned potential had +2.7 above its own lowest of these.
On the final k-mesh, 5×3×2, the largest force is 0.018 eV/Å.
The gap is 2.41 eV, and the smallest direct one 2.57 eV.
The valence top lies at k = (0.000, 0.333, 0.000) in the calculated cell's axes, and is, by the weights at the k-mesh's own edge, 54% O p, 20% Pb s, 14% Au d, 6% Pb p and 4% Au s. Its inverse masses along x, y and z are 0.60, 0.45 and 0.45 per electron mass.
The conduction bottom lies at k = (0.400, 0.000, 0.000) in the calculated cell's axes, and is, by the weights at the k-mesh's own edge, 39% Pb p, 24% O p, 10% Au p, 7% Pb s and 6% O s. Its inverse masses along x, y and z are 0.54, 0.51 and 1.07 per electron mass.
The relaxation and the bands in r²SCAN+rVV10 took 1277 s on 16 CPU cores (AMD EPYC), not counting earlier runs of it.
In our DFT code, on that code's own k-mesh, r²SCAN without rVV10 gives a gap of 2.48 eV and the hybrid with 21.1% exact exchange 3.70 eV. That share is 1/ε∞, with ε∞ = 4.73 from r²SCAN's linear response for F3-1, since this one's own ε∞ wasn't calculated. Adding the shift gives 3.63 eV.
The density of states per eV and atom, smeared by 0.1 eV, against the energy in eV from the valence top. An orbital's share counts only what lies in the atoms' spheres. Energies with no states are left out. Columns: total, H s, O p, K d, Au d, Pb s, Pb p.
-8.0: 0.36 0.02 0.08 0.00 0.01 0.14 0.00
-7.8: 0.44 0.02 0.11 0.00 0.01 0.17 0.00
-7.6: 0.41 0.01 0.09 0.00 0.01 0.18 0.00
-7.4: 0.36 0.02 0.09 0.00 0.01 0.14 0.00
-7.2: 0.32 0.02 0.09 0.00 0.02 0.10 0.00
-7.0: 0.25 0.02 0.08 0.00 0.02 0.06 0.00
-6.8: 0.28 0.02 0.09 0.00 0.02 0.06 0.00
-6.6: 0.09 0.01 0.03 0.00 0.01 0.02 0.00
-6.4: 0.12 0.01 0.05 0.00 0.02 0.01 0.00
-6.2: 0.21 0.02 0.09 0.00 0.02 0.02 0.00
-6.0: 0.41 0.05 0.18 0.00 0.04 0.02 0.00
-5.8: 0.52 0.06 0.23 0.00 0.04 0.03 0.01
-5.6: 0.23 0.02 0.10 0.00 0.03 0.02 0.00
-5.4: 0.25 0.01 0.11 0.00 0.05 0.01 0.00
-5.2: 0.15 0.00 0.07 0.00 0.04 0.00 0.00
-5.0: 0.17 0.01 0.07 0.00 0.04 0.00 0.00
-4.8: 0.24 0.01 0.10 0.00 0.06 0.00 0.00
-4.6: 0.15 0.00 0.05 0.00 0.04 0.00 0.01
-4.4: 0.27 0.00 0.09 0.00 0.09 0.00 0.01
-4.2: 0.51 0.00 0.16 0.00 0.17 0.01 0.02
-4.0: 0.40 0.00 0.14 0.00 0.12 0.01 0.02
-3.8: 0.52 0.00 0.19 0.00 0.14 0.01 0.03
-3.6: 0.46 0.00 0.18 0.00 0.10 0.00 0.03
-3.4: 0.52 0.00 0.20 0.00 0.12 0.00 0.03
-3.2: 0.73 0.00 0.29 0.00 0.18 0.00 0.04
-3.0: 0.92 0.00 0.31 0.00 0.33 0.00 0.03
-2.8: 1.17 0.00 0.33 0.00 0.53 0.01 0.03
-2.6: 1.13 0.00 0.35 0.00 0.49 0.01 0.03
-2.4: 0.89 0.00 0.38 0.00 0.26 0.01 0.02
-2.2: 0.92 0.00 0.49 0.01 0.13 0.01 0.02
-2.0: 0.88 0.00 0.47 0.00 0.12 0.01 0.02
-1.8: 0.62 0.00 0.28 0.00 0.12 0.01 0.02
-1.6: 0.55 0.00 0.24 0.00 0.13 0.02 0.02
-1.4: 0.58 0.00 0.26 0.00 0.14 0.03 0.02
-1.2: 0.58 0.00 0.25 0.00 0.12 0.04 0.03
-1.0: 0.56 0.00 0.24 0.00 0.13 0.04 0.02
-0.8: 0.57 0.00 0.23 0.00 0.15 0.04 0.02
-0.6: 0.43 0.00 0.17 0.00 0.09 0.04 0.02
-0.4: 0.31 0.00 0.13 0.00 0.07 0.03 0.02
-0.2: 0.31 0.00 0.13 0.00 0.07 0.03 0.01
0.0: 0.10 0.00 0.04 0.00 0.02 0.01 0.00
2.4: 0.06 0.00 0.01 0.00 0.00 0.00 0.01
2.6: 0.13 0.00 0.01 0.00 0.00 0.00 0.02
2.8: 0.22 0.00 0.02 0.00 0.01 0.01 0.04
3.0: 0.23 0.00 0.03 0.00 0.02 0.01 0.04
3.2: 0.29 0.00 0.04 0.00 0.02 0.01 0.05
3.4: 0.30 0.00 0.04 0.00 0.03 0.01 0.05
3.6: 0.31 0.00 0.05 0.00 0.03 0.01 0.05
3.8: 0.36 0.00 0.05 0.00 0.03 0.01 0.06
4.0: 0.31 0.00 0.04 0.00 0.02 0.01 0.06
4.2: 0.27 0.00 0.04 0.00 0.01 0.01 0.05
4.4: 0.28 0.00 0.04 0.00 0.01 0.01 0.05
4.6: 0.20 0.00 0.03 0.00 0.01 0.01 0.03
4.8: 0.26 0.00 0.04 0.01 0.01 0.01 0.05
5.0: 0.35 0.00 0.06 0.01 0.01 0.01 0.06
5.2: 0.37 0.00 0.06 0.01 0.01 0.01 0.07
5.4: 0.36 0.00 0.06 0.01 0.01 0.02 0.07
5.6: 0.40 0.00 0.06 0.01 0.01 0.02 0.09
5.8: 0.33 0.00 0.05 0.01 0.01 0.01 0.08
6.0: 0.32 0.00 0.05 0.01 0.01 0.01 0.07
6.2: 0.32 0.00 0.05 0.01 0.01 0.01 0.07
6.4: 0.40 0.00 0.06 0.02 0.01 0.01 0.08
6.6: 0.32 0.00 0.05 0.02 0.01 0.01 0.06
6.8: 0.26 0.00 0.04 0.01 0.01 0.01 0.05
7.0: 0.27 0.00 0.03 0.02 0.01 0.01 0.05
7.2: 0.28 0.00 0.03 0.02 0.01 0.01 0.05
7.4: 0.34 0.00 0.04 0.03 0.01 0.01 0.06
7.6: 0.33 0.00 0.04 0.04 0.00 0.01 0.05
7.8: 0.36 0.00 0.04 0.05 0.01 0.00 0.06
8.0: 0.32 0.00 0.03 0.05 0.00 0.00 0.05
8.2: 0.39 0.00 0.03 0.06 0.00 0.00 0.04
8.4: 0.39 0.00 0.03 0.08 0.00 0.00 0.04
8.6: 0.39 0.00 0.03 0.09 0.00 0.00 0.04
8.8: 0.39 0.00 0.03 0.09 0.00 0.00 0.03
9.0: 0.36 0.00 0.02 0.10 0.00 0.00 0.03

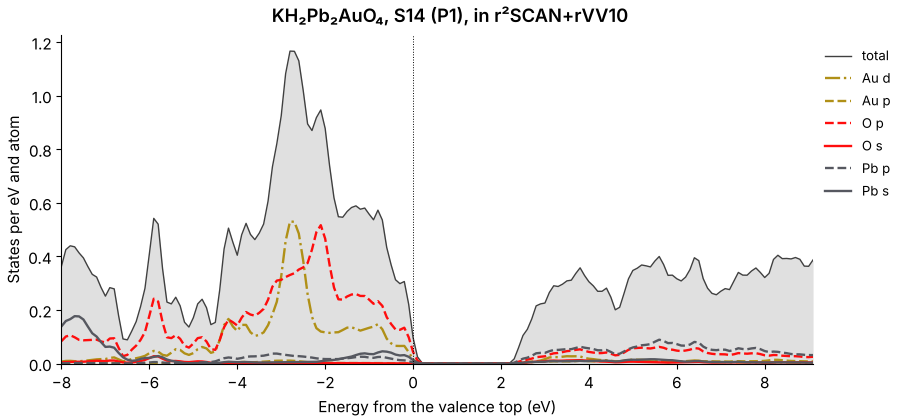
Density of states of S14, smeared by 0.1 eV. The gap on the k-mesh is 2.41 eV. The valence top has most weight on O p, and the conduction bottom on Pb p. No bands along a path were calculated for this cell of 40 atoms.

S15, an ordered state, has 40 atoms in the cell that was calculated.
Its relaxation, from the learned potential's structure, with the volume in Å³/atom, the pressure in GPa, the largest force in eV/Å and the energy in meV/atom above the last step's:
16.087 +1.17 0.419 +2.05
15.768 +1.72 0.421 +2.41
16.043 -0.08 0.043 +0.04
15.982 -0.09 0.073 +0.04
15.975 +0.02 0.037 0.00
Relaxed:
P1; a 5.220, b 8.172, c 14.994, α 90.5, β 92.6, γ 90.4
K 0.259 0.581 0.903
K 0.707 0.891 0.592
K 0.179 0.020 0.405
K 0.784 0.451 0.088
H 0.206 0.915 0.638
H 0.493 0.718 0.746
H 0.995 0.768 0.750
H 0.744 0.565 0.857
H 0.259 0.469 0.133
H 0.010 0.326 0.262
H 0.698 0.998 0.366
H 0.193 0.561 0.331
Pb 0.750 0.870 0.968
Pb 0.184 0.599 0.518
Pb 0.212 0.237 0.649
Pb 0.744 0.241 0.853
Pb 0.680 0.295 0.471
Pb 0.259 0.162 0.034
Pb 0.285 0.779 0.145
Pb 0.685 0.675 0.338
Au 0.237 0.007 0.819
Au 0.716 0.476 0.681
Au 0.471 0.286 0.265
Au 0.818 0.993 0.194
O 0.210 0.986 0.586
O 0.675 0.689 0.747
O 0.177 0.798 0.748
O 0.763 0.497 0.910
O 0.255 0.332 0.507
O 0.830 0.142 0.992
O 0.315 0.219 0.888
O 0.773 0.259 0.620
O 0.290 0.531 0.079
O 0.802 0.169 0.287
O 0.138 0.411 0.247
O 0.677 0.914 0.411
O 0.336 0.892 0.012
O 0.764 0.566 0.473
O 0.244 0.655 0.371
O 0.848 0.799 0.109
K has 6 O at 2.67–3.21 Å; H has 1 O at 0.98–0.99 Å; Pb has 3 O at 2.22–2.38 Å; Au has 2 O at 1.99–2.04 Å.
By those neighbours, the K polyhedra share corners and edges with one another and form chains; no two H share an anion; the Pb polyhedra share corners with one another and form chains; the Au polyhedra share corners with one another and form isolated groups. All the bonds between cations and anions together form sheets.

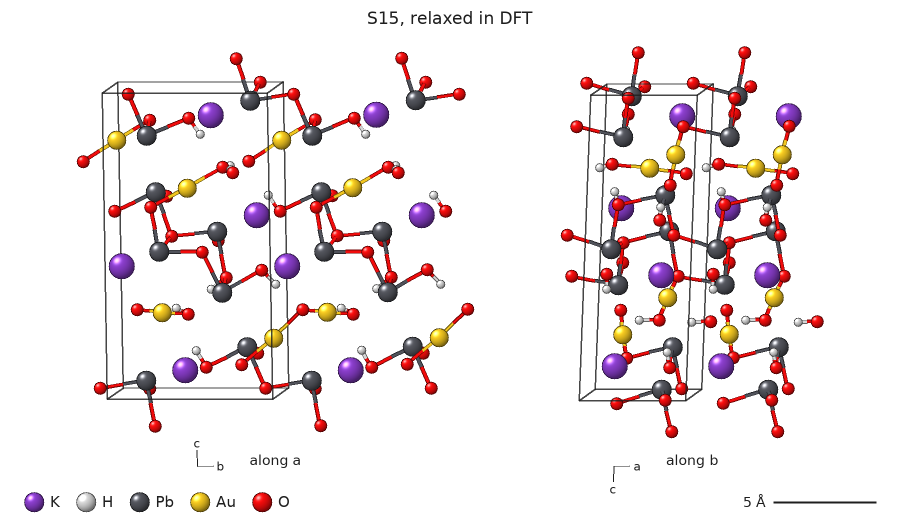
S15, relaxed in DFT, seen along a (left) and along b (right), with its conventional cell outlined. The bonds of K are left out.

Volume 15.97 Å³/atom. Energy +2.2 meV/atom above DFT's lowest, where the learned potential had +2.8 above its own lowest of these.
On the final k-mesh, 5×3×2, the largest force is 0.036 eV/Å.
The gap is 2.41 eV, and the smallest direct one 2.61 eV.
The valence top lies at k = (0.000, 0.333, 0.000) in the calculated cell's axes, and is, by the weights at the k-mesh's own edge, 53% O p, 21% Pb s, 14% Au d, 6% Pb p and 4% Au s. Its inverse masses along x, y and z are 0.53, 0.42 and 0.30 per electron mass.
The conduction bottom lies at k = (0.400, 0.000, 0.000) in the calculated cell's axes, and is, by the weights at the k-mesh's own edge, 44% Pb p, 21% O p, 10% Au p, 6% O s and 4% Au d. Its inverse masses along x, y and z are 0.06, 0.65 and 0.48 per electron mass.
The relaxation and the bands in r²SCAN+rVV10 took 2597 s on 16 CPU cores (AMD EPYC).
In our DFT code, on that code's own k-mesh, r²SCAN without rVV10 gives a gap of 2.47 eV and the hybrid with 21.1% exact exchange 3.68 eV. That share is 1/ε∞, with ε∞ = 4.73 from r²SCAN's linear response for F3-1, since this one's own ε∞ wasn't calculated. Adding the shift gives 3.62 eV.
The density of states per eV and atom, smeared by 0.1 eV, against the energy in eV from the valence top. An orbital's share counts only what lies in the atoms' spheres. Energies with no states are left out. Columns: total, H s, O p, K d, Au d, Pb s, Pb p.
-8.0: 0.44 0.02 0.11 0.00 0.01 0.16 0.00
-7.8: 0.38 0.01 0.08 0.00 0.01 0.16 0.00
-7.6: 0.39 0.01 0.09 0.00 0.01 0.16 0.00
-7.4: 0.35 0.02 0.09 0.00 0.01 0.12 0.00
-7.2: 0.30 0.02 0.08 0.00 0.02 0.09 0.00
-7.0: 0.28 0.02 0.09 0.00 0.02 0.07 0.00
-6.8: 0.22 0.02 0.07 0.00 0.02 0.05 0.00
-6.6: 0.07 0.00 0.02 0.00 0.01 0.02 0.00
-6.4: 0.11 0.01 0.05 0.00 0.02 0.01 0.00
-6.2: 0.24 0.02 0.10 0.00 0.03 0.02 0.00
-6.0: 0.51 0.06 0.22 0.00 0.05 0.03 0.01
-5.8: 0.46 0.05 0.20 0.00 0.04 0.03 0.01
-5.6: 0.20 0.02 0.09 0.00 0.03 0.01 0.00
-5.4: 0.21 0.01 0.09 0.00 0.05 0.00 0.00
-5.2: 0.17 0.00 0.07 0.00 0.04 0.00 0.00
-5.0: 0.19 0.01 0.08 0.00 0.05 0.00 0.00
-4.8: 0.22 0.01 0.09 0.00 0.06 0.00 0.00
-4.6: 0.17 0.00 0.06 0.00 0.05 0.00 0.01
-4.4: 0.35 0.00 0.11 0.00 0.12 0.00 0.02
-4.2: 0.49 0.00 0.16 0.00 0.16 0.01 0.02
-4.0: 0.45 0.00 0.16 0.00 0.13 0.01 0.02
-3.8: 0.43 0.00 0.16 0.00 0.11 0.00 0.02
-3.6: 0.50 0.00 0.19 0.00 0.11 0.00 0.03
-3.4: 0.59 0.00 0.23 0.00 0.14 0.00 0.03
-3.2: 0.78 0.00 0.30 0.00 0.21 0.00 0.04
-3.0: 0.98 0.00 0.30 0.00 0.39 0.00 0.03
-2.8: 1.18 0.00 0.34 0.00 0.54 0.01 0.03
-2.6: 1.08 0.00 0.36 0.00 0.43 0.01 0.03
-2.4: 0.86 0.00 0.40 0.00 0.20 0.01 0.02
-2.2: 0.94 0.00 0.52 0.01 0.12 0.01 0.02
-2.0: 0.79 0.00 0.40 0.00 0.11 0.01 0.02
-1.8: 0.62 0.00 0.28 0.00 0.12 0.02 0.02
-1.6: 0.54 0.00 0.24 0.00 0.12 0.02 0.02
-1.4: 0.58 0.00 0.26 0.00 0.13 0.03 0.02
-1.2: 0.57 0.00 0.25 0.00 0.12 0.04 0.03
-1.0: 0.55 0.00 0.24 0.00 0.13 0.04 0.02
-0.8: 0.57 0.00 0.23 0.00 0.14 0.04 0.03
-0.6: 0.41 0.00 0.16 0.00 0.09 0.04 0.02
-0.4: 0.29 0.00 0.12 0.00 0.07 0.03 0.01
-0.2: 0.27 0.00 0.12 0.00 0.06 0.03 0.01
0.0: 0.07 0.00 0.03 0.00 0.01 0.01 0.00
2.4: 0.07 0.00 0.01 0.00 0.00 0.00 0.01
2.6: 0.18 0.00 0.02 0.00 0.01 0.01 0.03
2.8: 0.20 0.00 0.02 0.00 0.01 0.01 0.04
3.0: 0.25 0.00 0.03 0.00 0.02 0.01 0.04
3.2: 0.28 0.00 0.04 0.00 0.02 0.01 0.05
3.4: 0.30 0.00 0.04 0.00 0.03 0.01 0.05
3.6: 0.35 0.00 0.06 0.00 0.03 0.01 0.06
3.8: 0.32 0.00 0.05 0.00 0.02 0.01 0.06
4.0: 0.32 0.00 0.05 0.00 0.02 0.01 0.06
4.2: 0.28 0.00 0.04 0.00 0.01 0.01 0.05
4.4: 0.26 0.00 0.04 0.00 0.01 0.01 0.05
4.6: 0.19 0.00 0.03 0.00 0.01 0.01 0.04
4.8: 0.30 0.00 0.05 0.01 0.01 0.01 0.05
5.0: 0.35 0.00 0.06 0.01 0.01 0.01 0.06
5.2: 0.33 0.00 0.05 0.01 0.01 0.01 0.06
5.4: 0.33 0.00 0.05 0.01 0.01 0.01 0.07
5.6: 0.33 0.00 0.05 0.01 0.01 0.01 0.07
5.8: 0.31 0.00 0.05 0.01 0.01 0.01 0.07
6.0: 0.33 0.00 0.05 0.01 0.01 0.01 0.07
6.2: 0.33 0.00 0.05 0.01 0.01 0.01 0.07
6.4: 0.40 0.00 0.06 0.02 0.01 0.01 0.08
6.6: 0.36 0.00 0.05 0.02 0.01 0.01 0.07
6.8: 0.30 0.00 0.04 0.01 0.01 0.01 0.06
7.0: 0.33 0.00 0.04 0.02 0.01 0.01 0.07
7.2: 0.33 0.00 0.04 0.03 0.01 0.01 0.06
7.4: 0.33 0.00 0.04 0.04 0.01 0.01 0.05
7.6: 0.35 0.00 0.04 0.05 0.01 0.00 0.05
7.8: 0.30 0.00 0.03 0.04 0.00 0.00 0.04
8.0: 0.30 0.00 0.03 0.05 0.00 0.00 0.04
8.2: 0.38 0.00 0.03 0.07 0.00 0.00 0.04
8.4: 0.38 0.00 0.03 0.08 0.00 0.00 0.04
8.6: 0.39 0.00 0.03 0.08 0.00 0.00 0.03
8.8: 0.37 0.00 0.03 0.08 0.00 0.00 0.03
9.0: 0.39 0.00 0.03 0.10 0.00 0.00 0.03

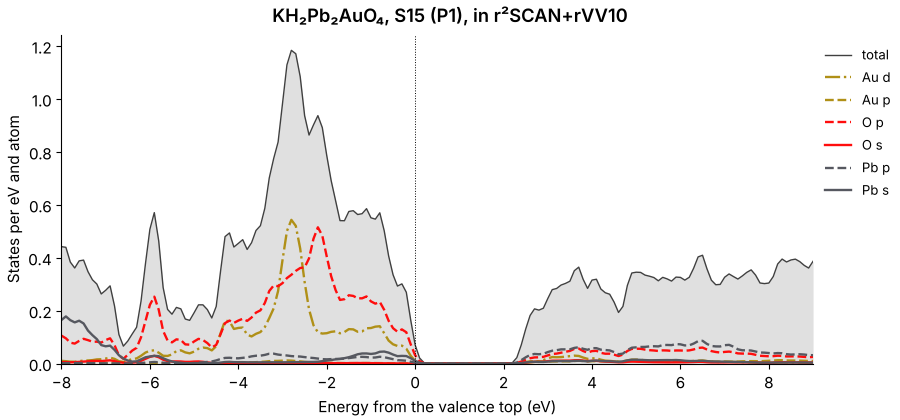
Density of states of S15, smeared by 0.1 eV. The gap on the k-mesh is 2.41 eV. The valence top has most weight on O p, and the conduction bottom on Pb p. No bands along a path were calculated for this cell of 40 atoms.

S18, an ordered state, has 40 atoms in the cell that was calculated.
Its relaxation, from the learned potential's structure, with the volume in Å³/atom, the pressure in GPa, the largest force in eV/Å and the energy in meV/atom above the last step's:
16.097 +1.16 0.403 +2.09
15.777 +1.72 0.404 +2.38
16.030 -0.07 0.076 +0.04
16.004 -0.02 0.039 0.00
Relaxed:
P1; a 5.220, b 8.185, c 14.984, α 90.4, β 90.0, γ 91.0
K 0.306 0.582 0.909
K 0.691 0.887 0.598
K 0.192 0.012 0.409
K 0.788 0.449 0.091
H 0.202 0.910 0.642
H 0.436 0.756 0.749
H 0.941 0.718 0.750
H 0.795 0.568 0.861
H 0.262 0.464 0.142
H 0.054 0.314 0.266
H 0.713 0.990 0.372
H 0.171 0.552 0.335
Pb 0.818 0.872 0.971
Pb 0.223 0.593 0.522
Pb 0.202 0.231 0.653
Pb 0.787 0.245 0.859
Pb 0.712 0.288 0.477
Pb 0.275 0.158 0.039
Pb 0.304 0.774 0.148
Pb 0.700 0.668 0.343
Au 0.304 0.009 0.823
Au 0.704 0.472 0.686
Au 0.516 0.281 0.272
Au 0.806 0.986 0.199
O 0.187 0.982 0.590
O 0.759 0.685 0.753
O 0.262 0.800 0.750
O 0.806 0.502 0.915
O 0.141 0.327 0.511
O 0.849 0.148 0.998
O 0.350 0.220 0.894
O 0.635 0.255 0.625
O 0.290 0.523 0.085
O 0.845 0.161 0.292
O 0.184 0.401 0.254
O 0.684 0.906 0.417
O 0.244 0.882 0.014
O 0.637 0.559 0.477
O 0.142 0.649 0.375
O 0.743 0.796 0.111
K has 5 or 6 O at 2.67–3.05 Å; H has 1 O at 0.98–1.00 Å; Pb has 3 O at 2.22–2.37 Å; Au has 2 O at 2.00–2.04 Å.
By those neighbours, the K polyhedra share corners and edges with one another and form chains; no two H share an anion; the Pb polyhedra share corners and edges with one another and form chains; the Au polyhedra share corners with one another and form isolated groups. All the bonds between cations and anions together form sheets.

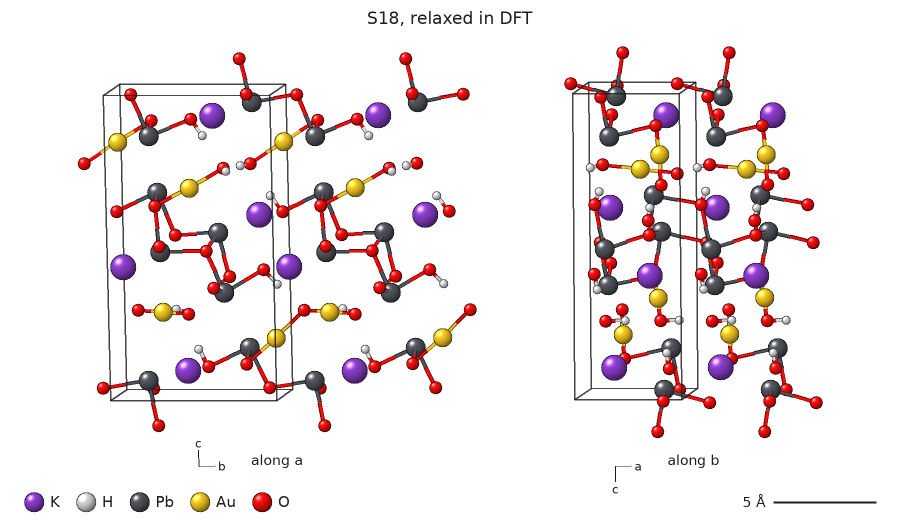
S18, relaxed in DFT, seen along a (left) and along b (right), with its conventional cell outlined. The bonds of K are left out.

Volume 16.00 Å³/atom. Energy +3.6 meV/atom above DFT's lowest, where the learned potential had +4.2 above its own lowest of these.
On the final k-mesh, 5×3×2, the largest force is 0.032 eV/Å.
The gap is 2.37 eV, and the smallest direct one 2.54 eV.
The valence top lies at k = (0.000, 0.333, 0.500) in the calculated cell's axes, and is, by the weights at the k-mesh's own edge, 52% O p, 19% Au d, 18% Pb s, 5% Pb p and 4% Au s. Its inverse masses along x, y and z are 0.27, 0.41 and 0.19 per electron mass.
The conduction bottom lies at k = (0.400, 0.000, 0.000) in the calculated cell's axes, and is, by the weights at the k-mesh's own edge, 42% Pb p, 22% O p, 9% Au p, 6% O s and 6% Pb s. Its inverse masses along x, y and z are 0.22, 0.59 and 1.04 per electron mass.
The relaxation and the bands in r²SCAN+rVV10 took 2975 s on 16 CPU cores (AMD EPYC).
In our DFT code, on that code's own k-mesh, r²SCAN without rVV10 gives a gap of 2.45 eV and the hybrid with 21.1% exact exchange 3.67 eV. That share is 1/ε∞, with ε∞ = 4.73 from r²SCAN's linear response for F3-1, since this one's own ε∞ wasn't calculated. Adding the shift gives 3.60 eV.
The density of states per eV and atom, smeared by 0.1 eV, against the energy in eV from the valence top. An orbital's share counts only what lies in the atoms' spheres. Energies with no states are left out. Columns: total, H s, O p, K d, Au d, Pb s, Pb p.
-8.0: 0.38 0.02 0.09 0.00 0.01 0.14 0.00
-7.8: 0.43 0.02 0.10 0.00 0.01 0.17 0.00
-7.6: 0.39 0.01 0.08 0.00 0.01 0.17 0.00
-7.4: 0.34 0.02 0.09 0.00 0.01 0.12 0.00
-7.2: 0.30 0.02 0.08 0.00 0.01 0.10 0.00
-7.0: 0.28 0.02 0.08 0.00 0.02 0.08 0.00
-6.8: 0.29 0.03 0.10 0.00 0.02 0.06 0.00
-6.6: 0.09 0.01 0.03 0.00 0.01 0.03 0.00
-6.4: 0.12 0.01 0.05 0.00 0.02 0.01 0.00
-6.2: 0.21 0.02 0.09 0.00 0.02 0.02 0.00
-6.0: 0.43 0.05 0.19 0.00 0.04 0.02 0.00
-5.8: 0.52 0.06 0.23 0.00 0.05 0.03 0.01
-5.6: 0.22 0.02 0.09 0.00 0.03 0.01 0.00
-5.4: 0.24 0.01 0.10 0.00 0.06 0.01 0.00
-5.2: 0.15 0.00 0.07 0.00 0.04 0.00 0.00
-5.0: 0.17 0.01 0.07 0.00 0.04 0.00 0.00
-4.8: 0.26 0.01 0.10 0.00 0.07 0.00 0.01
-4.6: 0.14 0.00 0.05 0.00 0.04 0.00 0.01
-4.4: 0.29 0.00 0.09 0.00 0.09 0.00 0.02
-4.2: 0.51 0.00 0.16 0.00 0.18 0.01 0.02
-4.0: 0.46 0.00 0.16 0.00 0.14 0.01 0.02
-3.8: 0.41 0.00 0.16 0.00 0.11 0.00 0.02
-3.6: 0.51 0.00 0.20 0.00 0.12 0.00 0.03
-3.4: 0.54 0.00 0.21 0.00 0.12 0.00 0.03
-3.2: 0.73 0.00 0.27 0.00 0.20 0.01 0.04
-3.0: 0.97 0.00 0.31 0.00 0.36 0.01 0.03
-2.8: 1.11 0.00 0.31 0.00 0.51 0.01 0.03
-2.6: 1.06 0.00 0.35 0.00 0.42 0.01 0.03
-2.4: 0.91 0.00 0.38 0.00 0.26 0.01 0.02
-2.2: 0.97 0.00 0.51 0.01 0.16 0.01 0.02
-2.0: 0.87 0.00 0.46 0.00 0.13 0.01 0.02
-1.8: 0.61 0.00 0.29 0.00 0.11 0.01 0.02
-1.6: 0.55 0.00 0.25 0.00 0.11 0.02 0.02
-1.4: 0.57 0.00 0.25 0.00 0.12 0.03 0.02
-1.2: 0.53 0.00 0.24 0.00 0.11 0.03 0.02
-1.0: 0.59 0.00 0.25 0.00 0.14 0.04 0.02
-0.8: 0.56 0.00 0.23 0.00 0.15 0.04 0.02
-0.6: 0.45 0.00 0.18 0.00 0.10 0.04 0.02
-0.4: 0.33 0.00 0.13 0.00 0.07 0.03 0.02
-0.2: 0.28 0.00 0.12 0.00 0.06 0.03 0.01
0.0: 0.11 0.00 0.05 0.00 0.02 0.02 0.01
0.2: 0.01 0.00 0.00 0.00 0.00 0.00 0.00
2.2: 0.01 0.00 0.00 0.00 0.00 0.00 0.00
2.4: 0.07 0.00 0.01 0.00 0.00 0.00 0.01
2.6: 0.15 0.00 0.02 0.00 0.00 0.01 0.03
2.8: 0.18 0.00 0.02 0.00 0.01 0.01 0.03
3.0: 0.24 0.00 0.03 0.00 0.02 0.01 0.04
3.2: 0.30 0.00 0.04 0.00 0.03 0.01 0.05
3.4: 0.30 0.00 0.04 0.00 0.03 0.01 0.05
3.6: 0.29 0.00 0.05 0.00 0.03 0.01 0.05
3.8: 0.34 0.00 0.05 0.00 0.03 0.01 0.06
4.0: 0.30 0.00 0.04 0.00 0.02 0.01 0.05
4.2: 0.31 0.00 0.05 0.00 0.02 0.01 0.06
4.4: 0.28 0.00 0.04 0.00 0.01 0.01 0.05
4.6: 0.24 0.00 0.04 0.00 0.01 0.01 0.04
4.8: 0.25 0.00 0.04 0.01 0.01 0.01 0.04
5.0: 0.33 0.00 0.05 0.01 0.01 0.01 0.06
5.2: 0.37 0.00 0.06 0.01 0.01 0.01 0.07
5.4: 0.33 0.00 0.05 0.01 0.01 0.01 0.07
5.6: 0.33 0.00 0.05 0.01 0.01 0.01 0.07
5.8: 0.35 0.00 0.06 0.01 0.01 0.01 0.08
6.0: 0.30 0.00 0.05 0.01 0.01 0.01 0.07
6.2: 0.29 0.00 0.04 0.01 0.01 0.01 0.06
6.4: 0.36 0.00 0.05 0.02 0.01 0.01 0.08
6.6: 0.36 0.00 0.05 0.02 0.01 0.01 0.08
6.8: 0.30 0.00 0.04 0.02 0.01 0.01 0.06
7.0: 0.27 0.00 0.03 0.02 0.01 0.01 0.05
7.2: 0.31 0.00 0.04 0.02 0.01 0.01 0.06
7.4: 0.34 0.00 0.04 0.03 0.01 0.01 0.06
7.6: 0.38 0.00 0.04 0.04 0.01 0.01 0.06
7.8: 0.35 0.00 0.04 0.05 0.01 0.00 0.05
8.0: 0.30 0.00 0.03 0.04 0.00 0.00 0.04
8.2: 0.37 0.00 0.03 0.06 0.00 0.00 0.04
8.4: 0.39 0.00 0.03 0.08 0.00 0.00 0.04
8.6: 0.39 0.00 0.03 0.09 0.00 0.00 0.03
8.8: 0.37 0.00 0.03 0.09 0.00 0.00 0.03
9.0: 0.38 0.00 0.03 0.10 0.00 0.00 0.03

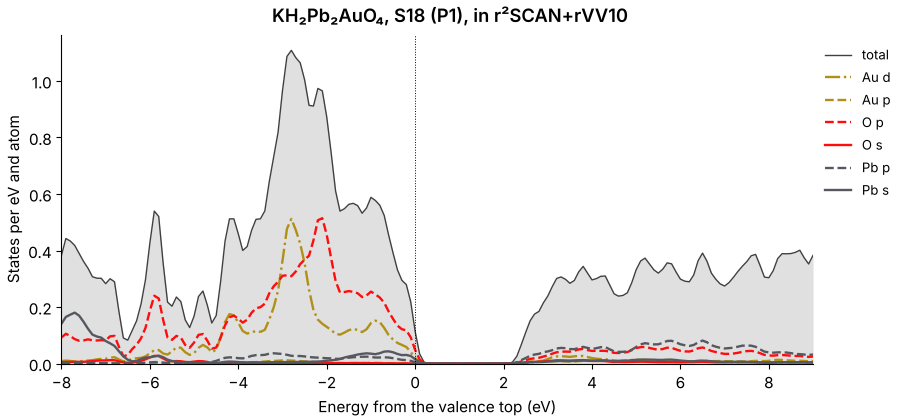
Density of states of S18, smeared by 0.1 eV. The gap on the k-mesh is 2.37 eV. The valence top has most weight on O p, and the conduction bottom on Pb p. No bands along a path were calculated for this cell of 40 atoms.

S197, an ordered state, has 20 atoms in the cell that was calculated.
The relaxation didn't finish. Its last structure:
P1; a 5.177, b 5.687, c 10.990, α 90.9, β 93.3, γ 90.2
K 0.301 0.736 0.436
K 0.675 0.198 0.573
H 0.792 0.753 0.538
H 0.784 0.052 0.352
H 0.173 0.189 0.428
H 0.187 0.907 0.672
Pb 0.231 0.243 0.829
Pb 0.269 0.231 0.180
Pb 0.771 0.751 0.185
Pb 0.733 0.723 0.792
Au 0.750 0.239 0.988
Au 0.252 0.741 0.992
O 0.712 0.646 0.593
O 0.805 0.892 0.380
O 0.304 0.268 0.384
O 0.189 0.065 0.639
O 0.672 0.333 0.811
O 0.829 0.138 0.162
O 0.328 0.833 0.171
O 0.177 0.644 0.813
K has 6 or 7 O at 2.56–3.09 Å (uncounted ones from 3.16); H has 1 O at 0.97 Å; Pb has 3 O at 2.22–2.36 Å; Au has 2 O at 2.02–2.05 Å.
By those neighbours, the K polyhedra share corners, edges and faces with one another and form sheets; no two H share an anion; the Pb polyhedra share corners with one another and form chains; no two Au share an anion. All the bonds between cations and anions together form a three-dimensional network.
Volume 16.15 Å³/atom. Energy +14.1 meV/atom above DFT's lowest, where the learned potential had +12.8 above its own lowest of these.
On the final k-mesh, 5×4×2, the largest force is 0.043 eV/Å.
The gap is 2.12 eV, and the smallest direct one 2.34 eV.
The valence top lies at U_2, and is, by the weights at the k-mesh's own edge, 51% O p, 19% Au d, 18% Pb s, 5% Pb p and 5% Au s. Its inverse masses along x, y and z are 0.76, 0.69 and 0.23 per electron mass.
The conduction bottom lies at V_2, and is, by the weights at the k-mesh's own edge, 33% Pb p, 26% O p, 14% Au p, 11% Pb s and 5% Pb d. Its inverse masses along x, y and z are 1.69, 1.34 and 0.53 per electron mass.
The relaxation and the bands in r²SCAN+rVV10 took 5474 s on 16 CPU cores (AMD EPYC).
In our DFT code, on that code's own k-mesh, r²SCAN without rVV10 gives a gap of 2.55 eV and the hybrid with 21.1% exact exchange 3.77 eV. That share is 1/ε∞, with ε∞ = 4.73 from r²SCAN's linear response for F3-1, since this one's own ε∞ wasn't calculated. Adding the shift gives 3.34 eV.

S22, an ordered state, has 40 atoms in the cell that was calculated.
Its relaxation, from the learned potential's structure, with the volume in Å³/atom, the pressure in GPa, the largest force in eV/Å and the energy in meV/atom above the last step's:
16.098 +1.16 0.428 +2.11
15.778 +1.72 0.430 +2.43
16.032 -0.06 0.045 +0.05
16.008 -0.03 0.032 0.00
Relaxed:
P1; a 5.218, b 8.163, c 15.041, α 90.6, β 91.8, γ 90.6
K 0.268 0.590 0.910
K 0.724 0.899 0.597
K 0.204 0.024 0.409
K 0.766 0.459 0.091
H 0.222 0.923 0.642
H 0.509 0.727 0.751
H 0.012 0.776 0.755
H 0.750 0.577 0.861
H 0.244 0.473 0.142
H 0.047 0.328 0.268
H 0.726 0.002 0.372
H 0.219 0.566 0.338
Pb 0.785 0.881 0.972
Pb 0.201 0.606 0.523
Pb 0.227 0.245 0.654
Pb 0.746 0.252 0.859
Pb 0.700 0.299 0.477
Pb 0.250 0.167 0.040
Pb 0.287 0.783 0.148
Pb 0.708 0.679 0.343
Au 0.245 0.016 0.824
Au 0.732 0.484 0.686
Au 0.510 0.293 0.273
Au 0.793 0.996 0.198
O 0.228 0.994 0.590
O 0.690 0.697 0.753
O 0.193 0.809 0.751
O 0.769 0.511 0.915
O 0.276 0.340 0.513
O 0.821 0.158 0.998
O 0.313 0.227 0.896
O 0.789 0.266 0.625
O 0.267 0.531 0.086
O 0.841 0.172 0.291
O 0.176 0.415 0.255
O 0.704 0.919 0.417
O 0.214 0.889 0.015
O 0.785 0.570 0.477
O 0.267 0.662 0.376
O 0.723 0.806 0.111
K has 5 or 6 O at 2.68–3.24 Å (uncounted ones from 3.24); H has 1 O at 0.98–1.00 Å; Pb has 3 O at 2.22–2.37 Å; Au has 2 O at 2.00–2.04 Å.
By those neighbours, the K polyhedra share corners and edges with one another and form chains; no two H share an anion; the Pb polyhedra share corners and edges with one another and form chains; the Au polyhedra share corners with one another and form isolated groups. All the bonds between cations and anions together form sheets.

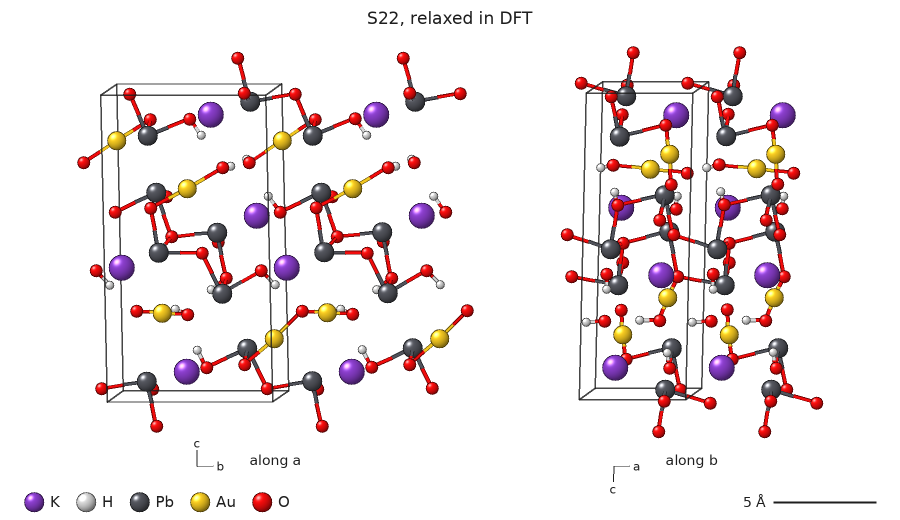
S22, relaxed in DFT, seen along a (left) and along b (right), with its conventional cell outlined. The bonds of K are left out.

Volume 16.01 Å³/atom. Energy +3.8 meV/atom above DFT's lowest, where the learned potential had +4.6 above its own lowest of these.
On the final k-mesh, 5×3×2, the largest force is 0.030 eV/Å.
The gap is 2.39 eV, and the smallest direct one 2.60 eV.
The valence top lies at k = (0.000, 0.333, 0.500) in the calculated cell's axes, and is, by the weights at the k-mesh's own edge, 52% O p, 19% Pb s, 17% Au d, 5% Pb p and 4% Au s. Its inverse masses along x, y and z are 0.64, 0.47 and 0.26 per electron mass.
The conduction bottom lies at k = (0.400, 0.000, 0.000) in the calculated cell's axes, and is, by the weights at the k-mesh's own edge, 45% Pb p, 20% O p, 9% Au p, 7% O s and 5% Au d. Its inverse masses along x, y and z are 0.30, 0.41 and 1.13 per electron mass.
The relaxation and the bands in r²SCAN+rVV10 took 3025 s on 16 CPU cores (AMD EPYC).
In our DFT code, on that code's own k-mesh, r²SCAN without rVV10 gives a gap of 2.44 eV and the hybrid with 21.1% exact exchange 3.66 eV. That share is 1/ε∞, with ε∞ = 4.73 from r²SCAN's linear response for F3-1, since this one's own ε∞ wasn't calculated. Adding the shift gives 3.61 eV.
The density of states per eV and atom, smeared by 0.1 eV, against the energy in eV from the valence top. An orbital's share counts only what lies in the atoms' spheres. Energies with no states are left out. Columns: total, H s, O p, K d, Au d, Pb s, Pb p.
-8.0: 0.44 0.02 0.11 0.00 0.01 0.16 0.00
-7.8: 0.42 0.01 0.08 0.00 0.01 0.18 0.00
-7.6: 0.37 0.01 0.08 0.00 0.01 0.15 0.00
-7.4: 0.31 0.02 0.08 0.00 0.01 0.11 0.00
-7.2: 0.30 0.02 0.08 0.00 0.02 0.09 0.00
-7.0: 0.30 0.02 0.09 0.00 0.02 0.08 0.00
-6.8: 0.23 0.02 0.07 0.00 0.02 0.06 0.00
-6.6: 0.07 0.00 0.02 0.00 0.01 0.02 0.00
-6.4: 0.11 0.01 0.05 0.00 0.02 0.01 0.00
-6.2: 0.22 0.02 0.10 0.00 0.02 0.02 0.00
-6.0: 0.51 0.06 0.23 0.00 0.05 0.03 0.00
-5.8: 0.47 0.05 0.21 0.00 0.05 0.03 0.00
-5.6: 0.20 0.01 0.08 0.00 0.03 0.01 0.00
-5.4: 0.21 0.01 0.09 0.00 0.05 0.00 0.00
-5.2: 0.16 0.00 0.07 0.00 0.04 0.00 0.00
-5.0: 0.20 0.01 0.09 0.00 0.04 0.00 0.00
-4.8: 0.23 0.01 0.09 0.00 0.06 0.00 0.01
-4.6: 0.16 0.00 0.06 0.00 0.05 0.00 0.01
-4.4: 0.37 0.00 0.12 0.00 0.12 0.00 0.02
-4.2: 0.54 0.00 0.18 0.00 0.18 0.01 0.02
-4.0: 0.39 0.00 0.14 0.00 0.12 0.00 0.02
-3.8: 0.45 0.00 0.17 0.00 0.11 0.00 0.03
-3.6: 0.51 0.00 0.20 0.00 0.12 0.00 0.03
-3.4: 0.56 0.00 0.22 0.00 0.13 0.00 0.03
-3.2: 0.81 0.00 0.29 0.00 0.24 0.01 0.04
-3.0: 1.01 0.00 0.30 0.00 0.42 0.01 0.03
-2.8: 1.10 0.00 0.32 0.00 0.49 0.01 0.03
-2.6: 1.07 0.00 0.37 0.00 0.40 0.01 0.03
-2.4: 0.92 0.00 0.42 0.00 0.21 0.01 0.02
-2.2: 0.94 0.00 0.50 0.01 0.14 0.01 0.02
-2.0: 0.80 0.00 0.42 0.00 0.12 0.01 0.02
-1.8: 0.62 0.00 0.30 0.00 0.11 0.02 0.02
-1.6: 0.56 0.00 0.26 0.00 0.11 0.02 0.02
-1.4: 0.56 0.00 0.25 0.00 0.12 0.03 0.02
-1.2: 0.50 0.00 0.22 0.00 0.10 0.04 0.02
-1.0: 0.58 0.00 0.25 0.00 0.15 0.03 0.02
-0.8: 0.56 0.00 0.24 0.00 0.14 0.04 0.02
-0.6: 0.43 0.00 0.17 0.00 0.10 0.04 0.02
-0.4: 0.30 0.00 0.12 0.00 0.07 0.03 0.01
-0.2: 0.25 0.00 0.11 0.00 0.05 0.03 0.01
0.0: 0.08 0.00 0.03 0.00 0.01 0.01 0.00
2.4: 0.08 0.00 0.01 0.00 0.00 0.00 0.02
2.6: 0.21 0.00 0.02 0.00 0.01 0.01 0.04
2.8: 0.17 0.00 0.02 0.00 0.01 0.00 0.03
3.0: 0.27 0.00 0.03 0.00 0.02 0.01 0.05
3.2: 0.32 0.00 0.04 0.00 0.03 0.01 0.06
3.4: 0.30 0.00 0.04 0.00 0.03 0.01 0.05
3.6: 0.33 0.00 0.05 0.00 0.03 0.01 0.06
3.8: 0.33 0.00 0.05 0.00 0.03 0.01 0.06
4.0: 0.29 0.00 0.04 0.00 0.02 0.01 0.05
4.2: 0.30 0.00 0.04 0.00 0.02 0.01 0.06
4.4: 0.26 0.00 0.04 0.00 0.01 0.01 0.05
4.6: 0.23 0.00 0.04 0.00 0.01 0.01 0.04
4.8: 0.29 0.00 0.05 0.01 0.01 0.01 0.05
5.0: 0.32 0.00 0.05 0.01 0.01 0.01 0.06
5.2: 0.31 0.00 0.05 0.01 0.01 0.01 0.06
5.4: 0.31 0.00 0.05 0.01 0.01 0.01 0.06
5.6: 0.32 0.00 0.05 0.01 0.01 0.01 0.07
5.8: 0.29 0.00 0.05 0.01 0.01 0.01 0.06
6.0: 0.31 0.00 0.05 0.01 0.01 0.01 0.07
6.2: 0.33 0.00 0.05 0.01 0.01 0.01 0.07
6.4: 0.38 0.00 0.06 0.02 0.01 0.01 0.08
6.6: 0.39 0.00 0.06 0.02 0.01 0.01 0.08
6.8: 0.35 0.00 0.05 0.02 0.01 0.01 0.08
7.0: 0.36 0.00 0.05 0.02 0.01 0.01 0.08
7.2: 0.36 0.00 0.05 0.03 0.01 0.01 0.07
7.4: 0.32 0.00 0.04 0.04 0.01 0.01 0.05
7.6: 0.32 0.00 0.03 0.05 0.01 0.00 0.04
7.8: 0.33 0.00 0.03 0.05 0.00 0.00 0.04
8.0: 0.28 0.00 0.02 0.05 0.00 0.00 0.03
8.2: 0.39 0.00 0.03 0.07 0.00 0.00 0.04
8.4: 0.39 0.00 0.03 0.08 0.00 0.00 0.03
8.6: 0.37 0.00 0.03 0.08 0.00 0.00 0.03
8.8: 0.38 0.00 0.03 0.09 0.00 0.00 0.03
9.0: 0.38 0.00 0.02 0.10 0.00 0.00 0.03

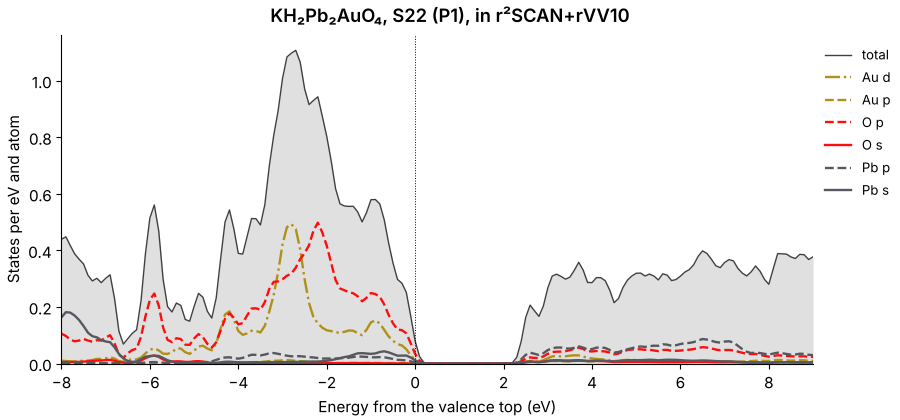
Density of states of S22, smeared by 0.1 eV. The gap on the k-mesh is 2.39 eV. The valence top has most weight on O p, and the conduction bottom on Pb p. No bands along a path were calculated for this cell of 40 atoms.

S241, an ordered state, has 40 atoms in the cell that was calculated.
Relaxed:
P1; a 7.629, b 7.689, c 11.062, α 94.6, β 92.0, γ 94.7
K 0.159 0.093 0.080
K 0.634 0.111 0.955
K 0.543 0.512 0.067
K 0.181 0.656 0.921
H 0.572 0.735 0.803
H 0.240 0.227 0.872
H 0.489 0.842 0.094
H 0.536 0.144 0.213
H 0.775 0.614 0.883
H 0.893 0.904 0.945
H 0.892 0.398 0.045
H 0.826 0.737 0.057
Pb 0.384 0.361 0.695
Pb 0.385 0.867 0.650
Pb 0.385 0.350 0.356
Pb 0.367 0.828 0.315
Pb 0.910 0.897 0.690
Pb 0.879 0.400 0.715
Pb 0.854 0.844 0.296
Pb 0.881 0.343 0.292
Au 0.640 0.117 0.508
Au 0.117 0.107 0.488
Au 0.120 0.601 0.496
Au 0.646 0.621 0.502
O 0.336 0.317 0.893
O 0.483 0.806 0.837
O 0.369 0.804 0.113
O 0.468 0.230 0.175
O 0.553 0.612 0.325
O 0.634 0.012 0.332
O 0.627 0.212 0.687
O 0.211 0.102 0.664
O 0.985 0.925 0.888
O 0.819 0.508 0.909
O 0.904 0.298 0.093
O 0.777 0.840 0.093
O 0.034 0.107 0.311
O 0.149 0.509 0.320
O 0.118 0.704 0.672
O 0.724 0.624 0.679
K has 6 or 7 O at 2.59–3.22 Å; H has 1 O at 0.97–0.98 Å; Pb has 3 O at 2.22–2.43 Å; Au has 2 O at 2.02–2.06 Å.
By those neighbours, the K polyhedra share corners and edges with one another and form sheets; no two H share an anion; the Pb polyhedra share corners with one another and form chains; no two Au share an anion. All the bonds between cations and anions together form a three-dimensional network.
Volume 16.10 Å³/atom. Energy +15.3 meV/atom above DFT's lowest, where the learned potential had +13.7 above its own lowest of these.
On the final k-mesh, 3×3×2, the largest force is 0.038 eV/Å.
The gap is 2.50 eV, and the smallest direct one 2.52 eV.
The valence top lies at k = (0.333, 0.333, 0.500) in the calculated cell's axes, and is, by the weights at the k-mesh's own edge, 50% O p, 22% Au d, 17% Pb s, 5% Pb p and 4% Au s. Its inverse masses along x, y and z are 0.87, 0.12 and 0.07 per electron mass.
The conduction bottom lies at k = (0.000, 0.000, 0.000) in the calculated cell's axes, and is, by the weights at the k-mesh's own edge, 28% O p, 28% Pb p, 16% Pb s, 13% Au p and 4% O s. Its inverse masses along x, y and z are 0.40, -0.24 and 0.84 per electron mass.
The relaxation and the bands in r²SCAN+rVV10 took 21986 s on 16 CPU cores (Intel(R) Xeon(R) Processor).
In our DFT code, on that code's own k-mesh, r²SCAN without rVV10 gives a gap of 2.50 eV and the hybrid with 21.1% exact exchange 3.71 eV. That share is 1/ε∞, with ε∞ = 4.73 from r²SCAN's linear response for F3-1, since this one's own ε∞ wasn't calculated. Adding the shift gives 3.71 eV.

S245, an ordered state, has 20 atoms in the cell that was calculated.
Relaxed:
P1; a 5.234, b 5.555, c 11.970, α 77.5, β 89.9, γ 87.8
K 0.764 0.065 0.091
K 0.261 0.195 0.898
H 0.848 0.916 0.867
H 0.415 0.720 0.893
H 0.336 0.779 0.117
H 0.948 0.591 0.095
Pb 0.277 0.790 0.670
Pb 0.763 0.264 0.678
Pb 0.266 0.938 0.310
Pb 0.783 0.452 0.316
Au 0.271 0.366 0.500
Au 0.773 0.870 0.486
O 0.247 0.700 0.863
O 0.763 0.075 0.867
O 0.781 0.538 0.123
O 0.268 0.942 0.119
O 0.702 0.856 0.320
O 0.214 0.532 0.333
O 0.327 0.197 0.668
O 0.844 0.882 0.651
K has 6 O at 2.68–2.87 Å; H has 1 O at 0.97 Å; Pb has 3 O at 2.24–2.34 Å; Au has 2 O at 2.03–2.04 Å.
By those neighbours, the K polyhedra share corners and edges with one another and form sheets; no two H share an anion; the Pb polyhedra share corners with one another and form chains; no two Au share an anion. All the bonds between cations and anions together form a three-dimensional network.
Volume 16.97 Å³/atom. Energy +18.8 meV/atom above DFT's lowest, where the learned potential had +13.8 above its own lowest of these.
On the final k-mesh, 5×4×2, the largest force is 0.030 eV/Å.
The gap is 2.28 eV, and direct.
The valence top lies at U_2, and is, by the weights at the k-mesh's own edge, 57% O p, 18% Pb s, 12% Au d and 9% Pb p. Its inverse masses along x, y and z are 1.00, 1.57 and 0.28 per electron mass.
The conduction bottom lies at U_2, and is, by the weights at the k-mesh's own edge, 35% Pb p, 28% O p, 12% Au p, 9% Pb s and 5% Pb d. Its inverse masses along x, y and z are 2.07, 1.26 and 0.23 per electron mass.
The relaxation and the bands in r²SCAN+rVV10 took 1415 s on 16 CPU cores (AMD EPYC).
In our DFT code, on that code's own k-mesh, r²SCAN without rVV10 gives a gap of 2.79 eV and the hybrid with 21.1% exact exchange 4.06 eV. That share is 1/ε∞, with ε∞ = 4.73 from r²SCAN's linear response for F3-1, since this one's own ε∞ wasn't calculated. Adding the shift gives 3.55 eV.

S25, an ordered state, has 40 atoms in the cell that was calculated.
Its relaxation, from the learned potential's structure, with the volume in Å³/atom, the pressure in GPa, the largest force in eV/Å and the energy in meV/atom above the last step's:
15.931 +1.19 0.411 +1.95
15.614 +1.78 0.428 +2.53
15.938 -0.07 0.087 +0.08
15.894 -0.07 0.113 +0.21
15.919 -0.04 0.065 0.00
15.919 -0.06 0.036 0.00
Relaxed:
P1; a 8.616, b 8.840, c 9.573, α 92.2, β 90.5, γ 119.0
K 0.746 0.817 0.179
K 0.269 0.732 0.467
K 0.696 0.719 0.725
K 0.229 0.637 0.017
H 0.994 0.707 0.158
H 0.461 0.648 0.323
H 0.948 0.731 0.406
H 0.726 0.796 0.464
H 0.003 0.716 0.646
H 0.243 0.658 0.735
H 0.995 0.747 0.897
H 0.513 0.808 0.875
Pb 0.193 0.315 0.241
Pb 0.426 0.037 0.200
Pb 0.764 0.114 0.474
Pb 0.555 0.378 0.462
Pb 0.206 0.340 0.727
Pb 0.415 0.073 0.738
Pb 0.781 0.140 0.959
Pb 0.547 0.416 0.999
Au 0.860 0.402 0.230
Au 0.105 0.039 0.485
Au 0.863 0.415 0.721
Au 0.116 0.052 0.979
O 0.526 0.157 0.970
O 0.723 0.138 0.215
O 0.447 0.296 0.227
O 0.250 0.316 0.981
O 0.379 0.602 0.242
O 0.937 0.782 0.496
O 0.625 0.817 0.456
O 0.001 0.663 0.249
O 0.499 0.104 0.459
O 0.706 0.153 0.717
O 0.471 0.349 0.738
O 0.264 0.299 0.479
O 0.344 0.636 0.742
O 0.982 0.791 0.989
O 0.598 0.852 0.954
O 0.031 0.672 0.730
K has 5 to 7 O at 2.60–3.16 Å (uncounted ones from 3.18); H has 1 O at 0.98–0.99 Å; Pb has 3 or 4 O at 2.22–2.56 Å; Au has 2 O at 2.02–2.04 Å.
By those neighbours, the K polyhedra share corners and edges with one another and form sheets; no two H share an anion; the Pb polyhedra share corners and edges with one another and form chains; no two Au share an anion. All the bonds between cations and anions together form a three-dimensional network.

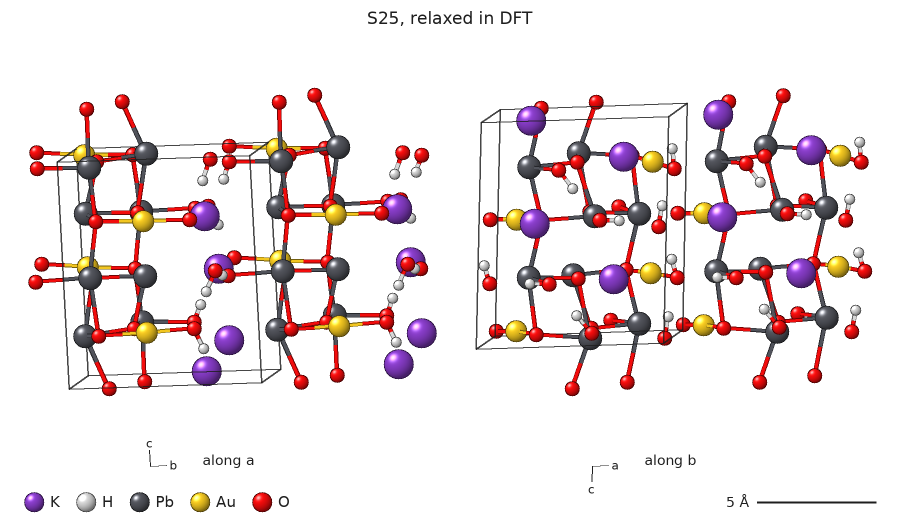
S25, relaxed in DFT, seen along a (left) and along b (right), with its conventional cell outlined. The bonds of K are left out.

Volume 15.92 Å³/atom. Energy +2.9 meV/atom above DFT's lowest, where the learned potential had +4.8 above its own lowest of these.
On the final k-mesh, 3×3×3, the largest force is 0.036 eV/Å.
The gap is 2.33 eV, and the smallest direct one 2.59 eV.
The valence top lies at k = (0.333, 0.333, 0.000) in the calculated cell's axes, and is, by the weights at the k-mesh's own edge, 56% O p, 21% Pb s, 12% Au d, 6% Pb p and 3% Au s. Its inverse masses along x, y and z are 1.05, 0.71 and 0.46 per electron mass.
The conduction bottom lies at k = (0.000, 0.333, 0.000) in the calculated cell's axes, and is, by the weights at the k-mesh's own edge, 38% Pb p, 23% O p, 16% Au p, 5% O s and 5% Pb d. Its inverse masses along x, y and z are 1.78, 0.00 and -1.16 per electron mass.
The relaxation and the bands in r²SCAN+rVV10 took 4875 s on 16 CPU cores (AMD EPYC).
In our DFT code, on that code's own k-mesh, r²SCAN without rVV10 gives a gap of 2.30 eV and the hybrid with 21.1% exact exchange 3.50 eV. That share is 1/ε∞, with ε∞ = 4.73 from r²SCAN's linear response for F3-1, since this one's own ε∞ wasn't calculated. Adding the shift gives 3.53 eV.
The density of states per eV and atom, smeared by 0.1 eV, against the energy in eV from the valence top. An orbital's share counts only what lies in the atoms' spheres. Energies with no states are left out. Columns: total, O p, K d, Au d, Pb s, Pb p.
-8.0: 0.36 0.08 0.00 0.01 0.14 0.00
-7.8: 0.49 0.14 0.00 0.02 0.15 0.00
-7.6: 0.43 0.10 0.00 0.01 0.16 0.00
-7.4: 0.38 0.11 0.00 0.02 0.13 0.00
-7.2: 0.37 0.10 0.00 0.02 0.12 0.00
-7.0: 0.23 0.08 0.00 0.02 0.06 0.00
-6.8: 0.26 0.10 0.00 0.03 0.04 0.00
-6.6: 0.21 0.07 0.00 0.03 0.04 0.00
-6.4: 0.16 0.06 0.00 0.01 0.03 0.00
-6.2: 0.12 0.05 0.00 0.01 0.01 0.00
-6.0: 0.28 0.12 0.00 0.02 0.02 0.00
-5.8: 0.13 0.05 0.00 0.01 0.01 0.00
-5.6: 0.37 0.16 0.00 0.04 0.02 0.01
-5.4: 0.34 0.15 0.00 0.06 0.02 0.01
-5.2: 0.27 0.12 0.00 0.06 0.01 0.00
-5.0: 0.25 0.11 0.00 0.06 0.00 0.01
-4.8: 0.27 0.11 0.00 0.07 0.01 0.01
-4.6: 0.23 0.08 0.00 0.06 0.00 0.01
-4.4: 0.46 0.15 0.00 0.15 0.01 0.02
-4.2: 0.48 0.15 0.00 0.17 0.01 0.02
-4.0: 0.24 0.09 0.00 0.07 0.00 0.01
-3.8: 0.40 0.15 0.00 0.09 0.01 0.02
-3.6: 0.62 0.23 0.00 0.15 0.01 0.03
-3.4: 0.58 0.21 0.00 0.16 0.01 0.03
-3.2: 0.78 0.26 0.00 0.28 0.01 0.03
-3.0: 1.10 0.27 0.00 0.55 0.01 0.02
-2.8: 1.03 0.28 0.00 0.49 0.01 0.02
-2.6: 0.85 0.31 0.00 0.28 0.01 0.02
-2.4: 0.79 0.35 0.00 0.17 0.01 0.03
-2.2: 0.77 0.40 0.00 0.12 0.01 0.02
-2.0: 0.79 0.42 0.00 0.11 0.01 0.02
-1.8: 0.76 0.38 0.00 0.13 0.01 0.02
-1.6: 0.66 0.32 0.00 0.14 0.02 0.02
-1.4: 0.56 0.25 0.00 0.14 0.02 0.02
-1.2: 0.67 0.31 0.00 0.16 0.03 0.02
-1.0: 0.70 0.31 0.00 0.17 0.04 0.03
-0.8: 0.46 0.20 0.00 0.09 0.04 0.02
-0.6: 0.36 0.16 0.00 0.05 0.04 0.02
-0.4: 0.41 0.19 0.00 0.05 0.05 0.02
-0.2: 0.23 0.10 0.00 0.03 0.03 0.01
0.0: 0.06 0.03 0.00 0.01 0.01 0.00
2.2: 0.01 0.00 0.00 0.00 0.00 0.00
2.4: 0.13 0.01 0.00 0.00 0.00 0.02
2.6: 0.21 0.02 0.00 0.01 0.01 0.03
2.8: 0.12 0.01 0.00 0.01 0.00 0.02
3.0: 0.20 0.03 0.00 0.02 0.01 0.02
3.2: 0.22 0.03 0.00 0.02 0.01 0.03
3.4: 0.37 0.05 0.00 0.03 0.01 0.07
3.6: 0.37 0.05 0.00 0.03 0.01 0.06
3.8: 0.33 0.05 0.00 0.03 0.01 0.05
4.0: 0.31 0.05 0.00 0.02 0.01 0.05
4.2: 0.23 0.03 0.00 0.01 0.01 0.04
4.4: 0.24 0.04 0.00 0.01 0.01 0.04
4.6: 0.22 0.03 0.00 0.01 0.01 0.04
4.8: 0.26 0.04 0.01 0.01 0.01 0.04
5.0: 0.27 0.04 0.01 0.01 0.01 0.05
5.2: 0.29 0.04 0.01 0.01 0.01 0.05
5.4: 0.37 0.06 0.01 0.01 0.02 0.07
5.6: 0.37 0.06 0.02 0.01 0.02 0.08
5.8: 0.32 0.05 0.01 0.01 0.02 0.07
6.0: 0.30 0.04 0.01 0.01 0.01 0.07
6.2: 0.25 0.04 0.01 0.00 0.01 0.05
6.4: 0.36 0.05 0.02 0.01 0.01 0.07
6.6: 0.38 0.05 0.02 0.01 0.01 0.08
6.8: 0.34 0.04 0.02 0.01 0.01 0.07
7.0: 0.41 0.05 0.03 0.01 0.01 0.09
7.2: 0.35 0.04 0.03 0.01 0.01 0.06
7.4: 0.32 0.04 0.03 0.01 0.01 0.06
7.6: 0.32 0.03 0.04 0.01 0.01 0.05
7.8: 0.40 0.04 0.06 0.01 0.01 0.05
8.0: 0.42 0.04 0.08 0.01 0.01 0.05
8.2: 0.41 0.03 0.09 0.00 0.00 0.04
8.4: 0.47 0.04 0.11 0.01 0.00 0.04
8.6: 0.49 0.04 0.14 0.00 0.00 0.05
8.8: 0.46 0.03 0.14 0.00 0.00 0.04

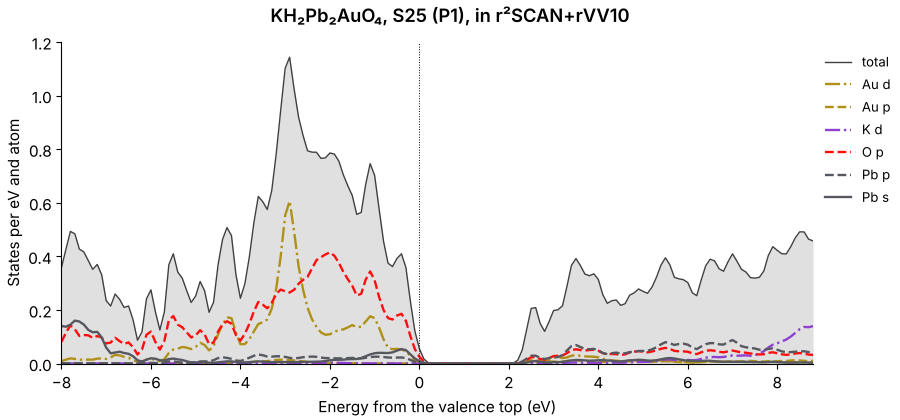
Density of states of S25, smeared by 0.1 eV. The gap on the k-mesh is 2.33 eV. The valence top has most weight on O p, and the conduction bottom on Pb p. No bands along a path were calculated for this cell of 40 atoms.

S311, an ordered state, has 20 atoms in the cell that was calculated.
Relaxed:
C2/c; a 12.020, b 10.715, c 4.882, α 90.0, β 90.1, γ 90.0
K 4e 0.000 0.906 0.750
H 8f 0.100 0.799 0.250
Pb 8f 0.192 0.369 0.250
Au 4e 0.000 0.585 0.250
O 8f 0.624 0.385 0.251
O 8f 0.171 0.580 0.252
K has 6 O at 2.69–2.87 Å; H has 1 O at 0.97 Å; Pb has 4 O at 2.22–2.53 Å; Au has 2 O at 2.05 Å.
By those neighbours, the K polyhedra share edges and faces with one another and form chains; no two H share an anion; the Pb polyhedra share corners and edges with one another and form chains; no two Au share an anion. All the bonds between cations and anions together form sheets.
Volume 15.72 Å³/atom. Energy +10.3 meV/atom above DFT's lowest, where the learned potential had +15.5 above its own lowest of these.
On the final k-mesh, 5×3×3, the largest force is 0.017 eV/Å.
The gap is 2.34 eV, and direct.
The valence top lies at k = (0.400, 0.000, 0.000) in the calculated cell's axes, and is, by the weights at the k-mesh's own edge, 69% O p, 12% Au d, 12% Pb s and 4% Pb p. Its inverse masses along x, y and z are 0.20, 0.12 and 2.51 per electron mass.
The conduction bottom lies at k = (0.400, 0.000, 0.000) in the calculated cell's axes, and is, by the weights at the k-mesh's own edge, 24% O p, 21% Au p, 20% Pb p, 15% Pb s and 6% O s. Its inverse masses along x, y and z are 2.25, 0.67 and 1.47 per electron mass.
The relaxation and the bands in r²SCAN+rVV10 took 1208 s on 16 CPU cores (AMD EPYC).
In our DFT code, on that code's own k-mesh, r²SCAN without rVV10 gives a gap of 2.55 eV and the hybrid with 21.1% exact exchange 3.74 eV. That share is 1/ε∞, with ε∞ = 4.73 from r²SCAN's linear response for F3-1, since this one's own ε∞ wasn't calculated. Adding the shift gives 3.54 eV.

S72, an ordered state, has 20 atoms in the cell that was calculated.
Its relaxation, from the learned potential's structure, with the volume in Å³/atom, the pressure in GPa, the largest force in eV/Å and the energy in meV/atom above the last step's:
16.178 +1.26 0.409 +2.11
16.503 +0.67 0.406 +2.56
16.255 -0.21 0.279 +0.71
16.152 -0.56 0.211 +1.45
16.187 +0.06 0.220 +0.12
16.201 +0.02 0.057 +0.01
16.212 -0.04 0.021 +0.01
16.215 -0.09 0.006 0.00
Relaxed:
P-1; a 4.785, b 5.622, c 12.084, α 91.8, β 93.5, γ 90.4
K 2i 0.300 0.225 0.433
H 2i 0.343 0.120 0.640
H 2i 0.146 0.773 0.378
Pb 2i 0.726 0.317 0.828
Pb 2i 0.784 0.180 0.210
Au 2i 0.745 0.841 0.977
O 2i 0.196 0.000 0.623
O 2i 0.314 0.684 0.364
O 2i 0.719 0.908 0.810
O 2i 0.770 0.800 0.144
K has 7 O at 2.72–3.14 Å; H has 1 O at 0.98 Å; Pb has 4 O at 2.25–2.51 Å; Au has 2 O at 2.03–2.07 Å.
By those neighbours, the K polyhedra share corners, edges and faces with one another and form sheets; no two H share an anion; the Pb polyhedra share corners and edges with one another and form chains; no two Au share an anion. All the bonds between cations and anions together form a three-dimensional network.

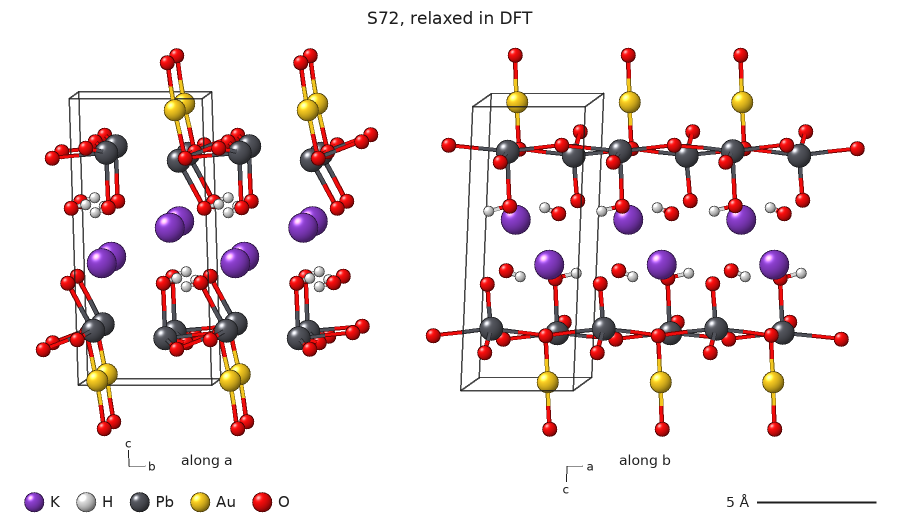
S72, relaxed in DFT, seen along a (left) and along b (right), with its conventional cell outlined. The bonds of K are left out.

Volume 16.21 Å³/atom. Energy +4.5 meV/atom above DFT's lowest, where the learned potential had +7.3 above its own lowest of these.
On the final k-mesh, 5×4×2, the largest force is 0.014 eV/Å.
The gap is 2.13 eV, and the smallest direct one 2.22 eV.
The valence top lies at 0.5 of the way from U_2 to Γ, and is, by the weights at the k-mesh's own edge, 47% O p, 29% Au d, 13% Pb s, 6% Au s and 3% Pb p. Its inverse masses along x, y and z are 0.48, 0.79 and 0.10 per electron mass.
The conduction bottom lies at k = (0.400, 0.500, 0.000) in the calculated cell's axes, and is, by the weights at the k-mesh's own edge, 30% O p, 23% Pb p, 20% Au p, 12% Pb s and 5% Pb d. Its inverse masses along x, y and z are 2.25, 0.34 and 0.17 per electron mass.
The relaxation and the bands in r²SCAN+rVV10 took 1856 s on 16 CPU cores (Intel(R) Xeon(R) Processor).
In our DFT code, on that code's own k-mesh, r²SCAN without rVV10 gives a gap of 2.38 eV and the hybrid with 21.1% exact exchange 3.55 eV. That share is 1/ε∞, with ε∞ = 4.73 from r²SCAN's linear response for F3-1, since this one's own ε∞ wasn't calculated. Adding the shift gives 3.31 eV.
The bands nearest the valence top, in eV from it:
Γ: -1.81 -1.79 -1.61 -1.40 -1.04 -0.82 -0.33 -0.15 3.00 3.58 3.87 4.21 4.45 4.58 5.46 5.64
X: -1.75 -1.74 -1.60 -1.41 -1.09 -0.96 -0.35 -0.15 3.05 3.46 3.68 3.78 4.74 4.87 4.89 4.90
Y: -1.45 -1.44 -1.26 -1.25 -0.53 -0.52 -0.29 -0.28 2.88 2.93 3.96 4.00 4.50 4.55 4.83 4.97
Z: -1.78 -1.73 -1.52 -1.40 -1.04 -0.81 -0.34 -0.18 3.02 3.46 3.94 4.19 4.58 4.79 5.24 5.42
R_2: -1.37 -1.34 -0.91 -0.90 -0.75 -0.69 -0.34 -0.31 2.39 2.42 2.92 2.96 3.39 3.45 4.75 4.88
T_2: -1.44 -1.43 -1.25 -1.24 -0.49 -0.48 -0.29 -0.28 2.89 2.91 3.98 4.04 4.31 4.41 4.90 5.02
U_2: -1.80 -1.74 -1.51 -1.44 -1.09 -0.97 -0.35 -0.14 3.13 3.38 3.74 3.74 4.71 4.75 4.77 4.90
V_2: -1.39 -1.38 -0.90 -0.89 -0.73 -0.68 -0.34 -0.31 2.40 2.42 2.89 2.96 3.39 3.41 4.95 4.96
0.5 of the way from Γ to X: -1.78 -1.75 -1.62 -1.33 -1.06 -0.79 -0.63 0.00 2.97 3.54 3.78 4.19 4.46 4.65 5.17 5.19
0.5 of the way from Y to Γ: -1.75 -1.49 -1.34 -1.08 -0.98 -0.62 -0.52 -0.35 3.02 3.32 3.90 3.97 4.29 4.64 4.68 5.26
0.5 of the way from Γ to Z: -1.80 -1.73 -1.57 -1.40 -1.04 -0.82 -0.33 -0.16 3.01 3.52 3.92 4.19 4.57 4.61 5.41 5.56
0.5 of the way from R_2 to Γ: -1.77 -1.47 -1.23 -1.06 -0.87 -0.79 -0.50 -0.21 2.48 3.18 3.45 3.85 4.05 4.30 4.96 5.14
0.5 of the way from Γ to T_2: -1.79 -1.49 -1.34 -1.06 -0.97 -0.61 -0.51 -0.35 2.99 3.34 3.83 4.05 4.29 4.61 4.71 5.26
0.5 of the way from U_2 to Γ: -1.78 -1.73 -1.63 -1.31 -1.06 -0.79 -0.63 0.01 3.01 3.46 3.80 4.20 4.44 4.66 5.16 5.17
0.5 of the way from Γ to V_2: -1.74 -1.47 -1.24 -1.09 -0.85 -0.77 -0.50 -0.19 2.48 3.15 3.42 3.89 4.01 4.39 4.89 5.11
The density of states per eV and atom, smeared by 0.1 eV, against the energy in eV from the valence top. An orbital's share counts only what lies in the atoms' spheres. Energies with no states are left out. Columns: total, H s, O p, K d, Au d, Pb s, Pb p.
-8.0: 0.39 0.01 0.06 0.00 0.01 0.18 0.00
-7.8: 0.44 0.01 0.07 0.00 0.01 0.20 0.00
-7.6: 0.29 0.00 0.05 0.00 0.01 0.14 0.00
-7.4: 0.12 0.00 0.02 0.00 0.01 0.06 0.00
-7.2: 0.22 0.00 0.04 0.00 0.01 0.10 0.00
-7.0: 0.21 0.00 0.04 0.00 0.01 0.09 0.00
-6.8: 0.08 0.00 0.02 0.00 0.01 0.03 0.00
-6.6: 0.04 0.00 0.01 0.00 0.00 0.02 0.00
-6.4: 0.10 0.01 0.04 0.00 0.00 0.02 0.00
-6.2: 0.54 0.09 0.25 0.00 0.01 0.02 0.01
-6.0: 0.37 0.06 0.18 0.00 0.01 0.01 0.00
-5.8: 0.08 0.01 0.04 0.00 0.00 0.00 0.00
-5.6: 0.41 0.04 0.20 0.00 0.04 0.00 0.01
-5.4: 0.67 0.05 0.30 0.00 0.10 0.01 0.01
-5.2: 0.82 0.05 0.35 0.00 0.17 0.01 0.01
-5.0: 0.17 0.01 0.07 0.00 0.04 0.00 0.00
-4.8: 0.21 0.00 0.06 0.00 0.07 0.01 0.01
-4.6: 0.19 0.00 0.06 0.00 0.06 0.01 0.01
-4.4: 0.32 0.00 0.10 0.00 0.10 0.01 0.02
-4.2: 0.33 0.00 0.08 0.00 0.14 0.01 0.01
-4.0: 0.74 0.00 0.17 0.00 0.31 0.02 0.03
-3.8: 0.68 0.00 0.13 0.00 0.32 0.02 0.02
-3.6: 0.67 0.00 0.12 0.00 0.34 0.01 0.02
-3.4: 0.48 0.00 0.11 0.00 0.22 0.01 0.02
-3.2: 0.49 0.00 0.15 0.00 0.17 0.01 0.03
-3.0: 0.56 0.00 0.22 0.00 0.14 0.01 0.03
-2.8: 0.76 0.00 0.36 0.00 0.14 0.01 0.03
-2.6: 0.72 0.00 0.33 0.00 0.17 0.01 0.02
-2.4: 0.68 0.00 0.27 0.00 0.22 0.01 0.02
-2.2: 0.71 0.00 0.37 0.00 0.13 0.01 0.01
-2.0: 1.36 0.00 0.75 0.01 0.22 0.02 0.02
-1.8: 1.23 0.00 0.69 0.01 0.18 0.03 0.02
-1.6: 0.56 0.00 0.24 0.00 0.15 0.02 0.01
-1.4: 0.44 0.00 0.16 0.00 0.14 0.01 0.02
-1.2: 0.50 0.00 0.19 0.00 0.15 0.02 0.02
-1.0: 0.40 0.00 0.16 0.00 0.12 0.02 0.02
-0.8: 0.53 0.00 0.22 0.00 0.11 0.05 0.03
-0.6: 0.50 0.00 0.23 0.00 0.08 0.05 0.03
-0.4: 0.33 0.00 0.15 0.00 0.06 0.04 0.02
-0.2: 0.34 0.00 0.14 0.00 0.07 0.03 0.01
0.0: 0.13 0.00 0.05 0.00 0.03 0.01 0.00
0.2: 0.01 0.00 0.00 0.00 0.00 0.00 0.00
2.0: 0.01 0.00 0.00 0.00 0.00 0.00 0.00
2.2: 0.05 0.00 0.01 0.00 0.00 0.00 0.01
2.4: 0.11 0.00 0.02 0.00 0.01 0.00 0.01
2.6: 0.16 0.00 0.02 0.00 0.01 0.01 0.02
2.8: 0.19 0.00 0.03 0.00 0.02 0.00 0.03
3.0: 0.29 0.00 0.04 0.00 0.03 0.01 0.05
3.2: 0.24 0.00 0.04 0.00 0.03 0.01 0.04
3.4: 0.19 0.00 0.03 0.00 0.02 0.01 0.03
3.6: 0.25 0.00 0.04 0.00 0.02 0.01 0.04
3.8: 0.43 0.00 0.07 0.00 0.03 0.03 0.08
4.0: 0.29 0.00 0.05 0.00 0.02 0.01 0.05
4.2: 0.25 0.00 0.04 0.00 0.02 0.01 0.04
4.4: 0.25 0.00 0.04 0.00 0.01 0.02 0.04
4.6: 0.26 0.00 0.04 0.00 0.01 0.01 0.04
4.8: 0.36 0.00 0.05 0.00 0.01 0.01 0.08
5.0: 0.39 0.00 0.05 0.01 0.01 0.01 0.09
5.2: 0.35 0.00 0.05 0.01 0.01 0.01 0.08
5.4: 0.38 0.00 0.05 0.01 0.01 0.01 0.08
5.6: 0.25 0.00 0.03 0.01 0.01 0.01 0.05
5.8: 0.26 0.00 0.03 0.01 0.01 0.01 0.04
6.0: 0.25 0.00 0.03 0.01 0.01 0.01 0.04
6.2: 0.37 0.00 0.04 0.02 0.01 0.01 0.07
6.4: 0.24 0.00 0.03 0.01 0.00 0.01 0.06
6.6: 0.21 0.00 0.03 0.01 0.00 0.00 0.04
6.8: 0.29 0.00 0.03 0.03 0.01 0.00 0.06
7.0: 0.36 0.00 0.04 0.03 0.01 0.00 0.08
7.2: 0.48 0.00 0.05 0.05 0.01 0.00 0.12
7.4: 0.48 0.00 0.06 0.05 0.01 0.00 0.11
7.6: 0.40 0.00 0.05 0.04 0.00 0.00 0.08
7.8: 0.39 0.00 0.04 0.06 0.00 0.00 0.06
8.0: 0.48 0.00 0.05 0.08 0.00 0.00 0.08
8.2: 0.45 0.00 0.05 0.08 0.00 0.01 0.08
8.4: 0.47 0.00 0.05 0.10 0.00 0.01 0.07
8.6: 0.38 0.00 0.04 0.09 0.00 0.00 0.04
8.8: 0.43 0.00 0.04 0.10 0.00 0.00 0.04
9.0: 0.42 0.00 0.03 0.11 0.00 0.00 0.04

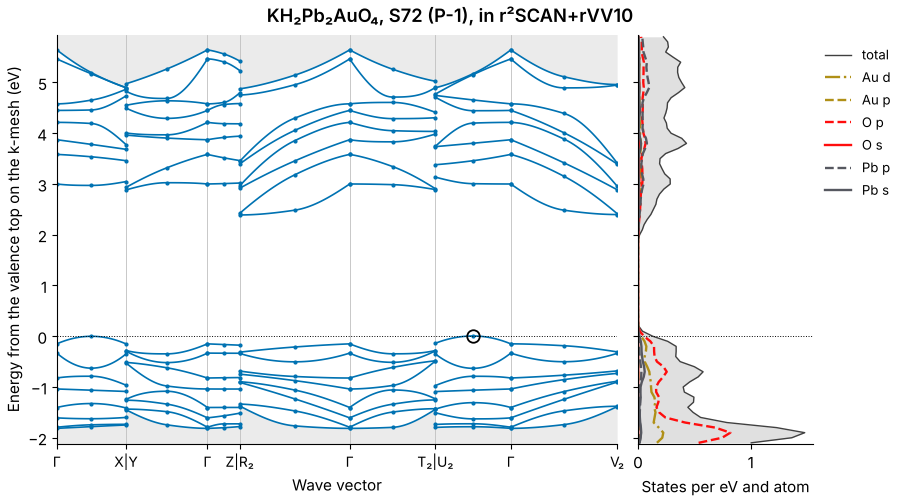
Bands and density of states of S72, in its cell of 20 atoms. The gap is 2.13 eV and indirect. The valence top lies between U₂ and Γ with most weight on O p, and the conduction bottom at k = (0.40, 0.50, 0.00) in the calculated cell's axes with most on O p. Dots are calculated levels and lines join them in order of energy; only 16 bands round the valence top were kept, and any others lie in the grey areas. A ring marks the valence top.

S80, an ordered state, has 60 atoms in the cell that was calculated.
Its relaxation, from the learned potential's structure, with the volume in Å³/atom, the pressure in GPa, the largest force in eV/Å and the energy in meV/atom above the last step's:
16.509 +1.20 0.428 +2.64
16.181 +1.70 0.414 +2.80
16.410 -0.13 0.328 +0.38
16.375 -0.39 0.311 +0.66
16.384 -0.05 0.285 +0.40
16.342 +0.09 0.203 +0.19
16.374 -0.02 0.117 +0.07
16.383 -0.07 0.118 +0.05
16.359 -0.07 0.086 +0.01
16.308 +0.04 0.131 +0.07
16.328 +0.09 0.042 0.00
16.372 +0.05 0.076 -0.01
16.425 -0.04 0.050 -0.01
16.429 -0.12 0.061 0.00
The relaxation didn't finish. Its last structure:
P1; a 5.198, b 5.561, c 34.130, α 89.8, β 87.4, γ 89.3
K 0.785 0.531 0.191
K 0.264 0.029 0.144
K 0.743 0.527 0.521
K 0.219 0.028 0.473
K 0.836 0.582 0.858
K 0.163 0.030 0.805
H 0.863 0.765 0.128
H 0.238 0.513 0.151
H 0.812 0.017 0.184
H 0.192 0.264 0.207
H 0.819 0.764 0.458
H 0.195 0.513 0.481
H 0.769 0.012 0.514
H 0.153 0.262 0.537
H 0.747 0.715 0.784
H 0.278 0.535 0.800
H 0.070 0.157 0.878
H 0.469 0.247 0.874
Pb 0.270 0.543 0.065
Pb 0.770 0.029 0.067
Pb 0.279 0.527 0.268
Pb 0.785 0.042 0.270
Pb 0.227 0.540 0.395
Pb 0.725 0.025 0.397
Pb 0.236 0.524 0.598
Pb 0.742 0.038 0.600
Pb 0.191 0.537 0.722
Pb 0.681 0.016 0.728
Pb 0.322 0.527 0.935
Pb 0.829 0.048 0.943
Au 0.294 0.048 0.008
Au 0.762 0.544 0.327
Au 0.246 0.043 0.337
Au 0.718 0.538 0.658
Au 0.204 0.041 0.667
Au 0.802 0.551 0.997
O 0.128 0.540 0.129
O 0.747 0.905 0.131
O 0.925 0.041 0.206
O 0.305 0.403 0.204
O 0.717 0.448 0.270
O 0.204 0.137 0.281
O 0.331 0.949 0.065
O 0.851 0.640 0.054
O 0.085 0.539 0.459
O 0.702 0.903 0.461
O 0.880 0.039 0.536
O 0.261 0.404 0.534
O 0.674 0.445 0.601
O 0.162 0.134 0.610
O 0.287 0.946 0.394
O 0.808 0.635 0.384
O 0.114 0.518 0.788
O 0.656 0.864 0.790
O 0.918 0.054 0.878
O 0.349 0.381 0.872
O 0.756 0.455 0.940
O 0.255 0.143 0.951
O 0.245 0.943 0.724
O 0.762 0.628 0.714
K has 7 O at 2.62–3.21 Å; H has 1 O at 0.97–0.98 Å; Pb has 3 O at 2.23–2.33 Å; Au has 2 O at 2.01–2.05 Å.
By those neighbours, the K polyhedra share corners and faces with one another and form sheets; no two H share an anion; the Pb polyhedra share corners with one another and form chains; no two Au share an anion. All the bonds between cations and anions together form a three-dimensional network.

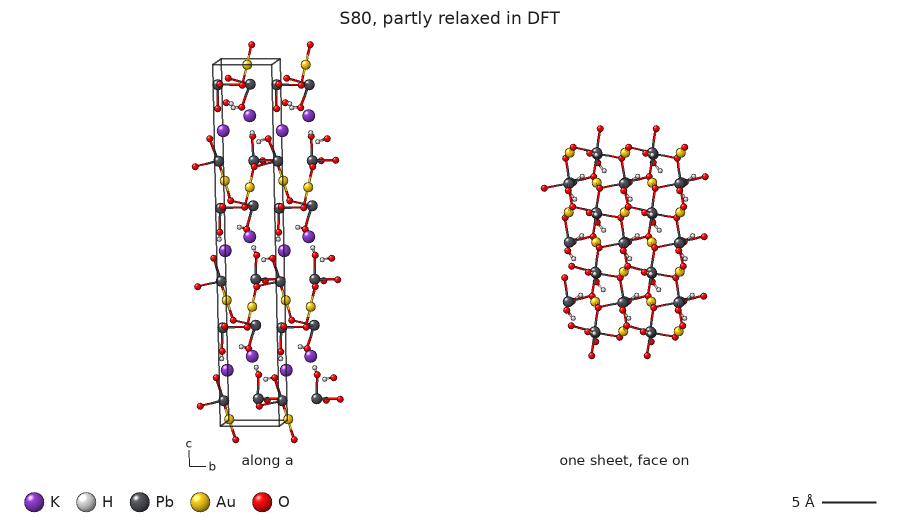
S80, partly relaxed in DFT, seen along a (left) and as one sheet, face on (right), with its conventional cell outlined. The bonds of K are left out.

Volume 16.42 Å³/atom. Energy +8.1 meV/atom above DFT's lowest, where the learned potential had +7.7 above its own lowest of these.
On the final k-mesh, 5×4×1, the largest force is 0.048 eV/Å.
The gap is 2.44 eV, and the smallest direct one 2.47 eV.
The valence top lies at k = (0.000, 0.500, 0.000) in the calculated cell's axes, and is, by the weights at the k-mesh's own edge, 59% O p, 17% Au d, 11% Pb s and 8% Pb p, 2-fold degenerate or nearly so. Its inverse masses along x, y and z, as a mean over those bands, are 0.29, 0.39 and 0.00 per electron mass.
The conduction bottom lies at k = (0.400, 0.500, 0.000) in the calculated cell's axes, and is, by the weights at the k-mesh's own edge, 33% Pb p, 29% O p, 15% Au p, 10% Pb s and 5% Pb d. Its inverse masses along x, y and z are 1.12, 0.79 and 0.18 per electron mass.
The relaxation and the bands in r²SCAN+rVV10 took 31087 s on 16 CPU cores (Intel(R) Xeon(R) Processor).
In our DFT code, on that code's own k-mesh, r²SCAN without rVV10 gives a gap of 2.73 eV and the hybrid with 21.1% exact exchange 4.01 eV. That share is 1/ε∞, with ε∞ = 4.73 from r²SCAN's linear response for F3-1, since this one's own ε∞ wasn't calculated. Adding the shift gives 3.71 eV.
The density of states per eV and atom, smeared by 0.1 eV, against the energy in eV from the valence top. An orbital's share counts only what lies in the atoms' spheres. Energies with no states are left out. Columns: total, H s, O p, K d, Au d, Pb s, Pb p.
-8.0: 0.17 0.01 0.03 0.00 0.00 0.07 0.00
-7.8: 0.43 0.01 0.09 0.00 0.01 0.18 0.00
-7.6: 0.44 0.01 0.09 0.00 0.01 0.19 0.00
-7.4: 0.32 0.01 0.06 0.00 0.01 0.14 0.00
-7.2: 0.24 0.01 0.05 0.00 0.01 0.10 0.00
-7.0: 0.24 0.01 0.05 0.00 0.01 0.10 0.00
-6.8: 0.12 0.00 0.03 0.00 0.00 0.05 0.00
-6.6: 0.03 0.00 0.01 0.00 0.00 0.01 0.00
-6.4: 0.01 0.00 0.00 0.00 0.00 0.00 0.00
-6.2: 0.18 0.03 0.08 0.00 0.00 0.01 0.00
-6.0: 0.32 0.05 0.14 0.00 0.01 0.02 0.00
-5.8: 0.35 0.05 0.17 0.00 0.01 0.01 0.01
-5.6: 0.16 0.02 0.08 0.00 0.01 0.00 0.00
-5.4: 0.18 0.02 0.09 0.00 0.02 0.00 0.00
-5.2: 0.54 0.04 0.24 0.00 0.09 0.01 0.01
-5.0: 0.75 0.04 0.32 0.00 0.14 0.02 0.02
-4.8: 0.45 0.03 0.20 0.00 0.06 0.02 0.01
-4.6: 0.17 0.01 0.06 0.00 0.04 0.01 0.01
-4.4: 0.22 0.00 0.07 0.00 0.07 0.00 0.01
-4.2: 0.29 0.00 0.08 0.00 0.11 0.01 0.01
-4.0: 0.34 0.00 0.10 0.00 0.13 0.01 0.01
-3.8: 0.43 0.00 0.13 0.00 0.16 0.01 0.02
-3.6: 0.44 0.00 0.14 0.00 0.15 0.02 0.02
-3.4: 0.46 0.00 0.13 0.00 0.15 0.02 0.02
-3.2: 0.56 0.00 0.17 0.00 0.15 0.01 0.03
-3.0: 0.67 0.00 0.20 0.00 0.23 0.01 0.03
-2.8: 0.72 0.00 0.21 0.00 0.27 0.01 0.03
-2.6: 0.82 0.00 0.25 0.00 0.35 0.01 0.02
-2.4: 1.26 0.00 0.46 0.00 0.47 0.01 0.03
-2.2: 0.78 0.00 0.34 0.00 0.23 0.00 0.02
-2.0: 0.82 0.00 0.45 0.00 0.12 0.01 0.01
-1.8: 0.90 0.00 0.50 0.00 0.11 0.01 0.01
-1.6: 1.05 0.00 0.57 0.01 0.15 0.02 0.02
-1.4: 0.81 0.00 0.39 0.00 0.16 0.03 0.02
-1.2: 0.40 0.00 0.15 0.00 0.12 0.02 0.01
-1.0: 0.51 0.00 0.18 0.00 0.17 0.03 0.02
-0.8: 0.47 0.00 0.17 0.00 0.14 0.03 0.02
-0.6: 0.50 0.00 0.20 0.00 0.13 0.03 0.02
-0.4: 0.71 0.00 0.30 0.00 0.16 0.06 0.03
-0.2: 0.50 0.00 0.22 0.00 0.10 0.05 0.03
0.0: 0.23 0.00 0.10 0.00 0.04 0.02 0.01
0.2: 0.01 0.00 0.00 0.00 0.00 0.00 0.00
2.4: 0.04 0.00 0.00 0.00 0.00 0.00 0.01
2.6: 0.07 0.00 0.01 0.00 0.00 0.00 0.01
2.8: 0.14 0.00 0.02 0.00 0.01 0.00 0.02
3.0: 0.22 0.00 0.03 0.00 0.01 0.01 0.04
3.2: 0.20 0.00 0.03 0.00 0.01 0.01 0.03
3.4: 0.39 0.00 0.06 0.00 0.04 0.01 0.07
3.6: 0.41 0.00 0.07 0.00 0.04 0.01 0.07
3.8: 0.19 0.00 0.03 0.00 0.02 0.01 0.03
4.0: 0.25 0.00 0.04 0.00 0.01 0.01 0.04
4.2: 0.34 0.00 0.05 0.00 0.02 0.02 0.06
4.4: 0.28 0.00 0.04 0.00 0.01 0.01 0.05
4.6: 0.22 0.00 0.03 0.00 0.01 0.01 0.04
4.8: 0.25 0.00 0.03 0.00 0.01 0.01 0.05
5.0: 0.37 0.00 0.05 0.00 0.01 0.01 0.07
5.2: 0.32 0.00 0.04 0.00 0.01 0.01 0.07
5.4: 0.20 0.00 0.02 0.00 0.01 0.00 0.05
5.6: 0.13 0.00 0.02 0.00 0.00 0.00 0.03
5.8: 0.21 0.00 0.03 0.01 0.01 0.01 0.04
6.0: 0.39 0.00 0.06 0.01 0.01 0.01 0.08
6.2: 0.34 0.00 0.05 0.01 0.01 0.01 0.07
6.4: 0.39 0.00 0.05 0.02 0.01 0.01 0.08
6.6: 0.41 0.00 0.05 0.02 0.01 0.01 0.08
6.8: 0.43 0.00 0.06 0.02 0.01 0.01 0.09
7.0: 0.43 0.00 0.06 0.02 0.01 0.01 0.08
7.2: 0.44 0.00 0.06 0.03 0.01 0.01 0.09
7.4: 0.38 0.00 0.05 0.02 0.01 0.01 0.08
7.6: 0.44 0.00 0.05 0.03 0.01 0.01 0.09
7.8: 0.43 0.00 0.05 0.04 0.01 0.01 0.09
8.0: 0.39 0.00 0.04 0.05 0.01 0.01 0.07
8.2: 0.45 0.00 0.04 0.07 0.00 0.01 0.07
8.4: 0.33 0.00 0.03 0.06 0.00 0.00 0.04
8.6: 0.31 0.00 0.03 0.07 0.00 0.00 0.03
8.8: 0.37 0.00 0.03 0.08 0.00 0.00 0.03

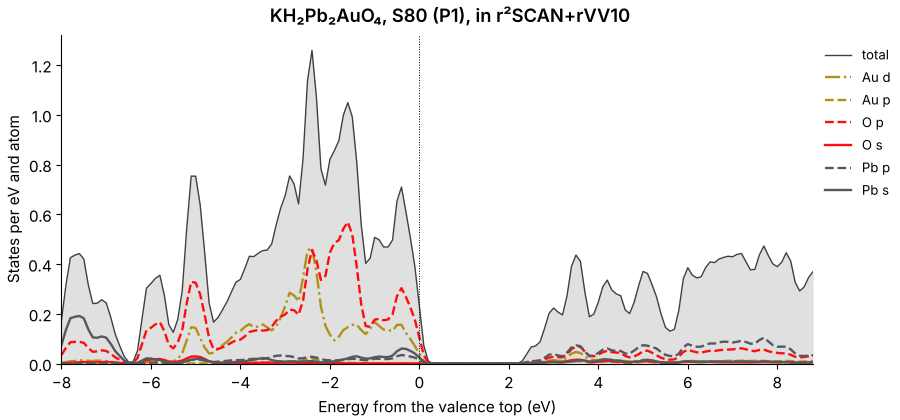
Density of states of S80, smeared by 0.1 eV. The gap on the k-mesh is 2.44 eV. The valence top has most weight on O p, and the conduction bottom on Pb p. No bands along a path were calculated for this cell of 60 atoms.
